# The electronic structure of Ba5Eu2Se4O16, state by state

The nominal charges in Ba5Eu2Se4O16 are Ba +2, Eu +3, Se +4 and O -2. A search with a learned interatomic potential found its low states, of which a few were chosen to stand for the rest. The states were relaxed in DFT (VASP 6.6.1, r²SCAN+rVV10, PAW, a cutoff of 600 eV, no spin-orbit coupling and no U), keeping their symmetry. They were picked by the potential's energies, as the lowest states of the close polymorphs and of some unlike ones, so some low states are left out. The relaxations used a coarser k-mesh than the final energies and bands. Spins started parallel, so other magnetic orders weren't tried here. A structure is given by its space group, its conventional cell in Å and degrees, and one atom of each site, with its Wyckoff position and fractional coordinates. Wave vectors and meshes refer to the primitive cell that was calculated, which isn't always the one printed. An atom's neighbours are those within 1.2 times the distance of its nearest, with each distance scaled by the two atoms' covalent radii, and any within the sum of those radii.

S1, an ordered state, has 54 atoms in the cell that was calculated.
Its relaxation, from the learned potential's structure, with the volume in Å³/atom, the pressure in GPa, the largest force in eV/Å and the energy in meV/atom above the last step's:
17.483 +1.38 0.734 +1.43
17.196 +1.94 0.698 +2.20
17.605 -0.27 0.057 -0.28
17.647 -0.25 0.145 +0.10
17.614 -0.04 0.076 -0.22
17.525 +0.14 0.190 0.00
The relaxation didn't finish. Its last structure:
P21; a 8.883, b 9.145, c 12.318, α 90.0, β 108.2, γ 90.0
Ba 2a 0.841 0.599 0.677
Ba 2a 0.857 0.094 0.683
Ba 2a 0.499 0.622 0.999
Ba 2a 0.322 0.586 0.659
Ba 2a 0.326 0.076 0.667
Eu 2a 0.500 0.337 0.501
Eu 2a 0.001 0.345 0.501
Se 2a 0.166 0.340 0.847
Se 2a 0.347 0.862 0.174
Se 2a 0.660 0.862 0.830
Se 2a 0.830 0.338 0.152
O 2a 0.035 0.097 0.503
O 2a 0.546 0.586 0.512
O 2a 0.898 0.879 0.298
O 2a 0.511 0.321 0.698
O 2a 0.476 0.328 0.302
O 2a 0.102 0.871 0.702
O 2a 0.830 0.842 0.799
O 2a 0.819 0.347 0.789
O 2a 0.366 0.880 0.879
O 2a 0.363 0.379 0.883
O 2a 0.820 0.153 0.155
O 2a 0.627 0.547 0.827
O 2a 0.826 0.655 0.161
O 2a 0.640 0.048 0.833
O 2a 0.244 0.798 0.490
O 2a 0.758 0.886 0.517
Ba has 8 to 10 O at 2.70–3.28 Å (uncounted ones from 3.35); Eu has 6 O at 2.25–2.40 Å; Se has 3 O at 1.68–1.73 Å.
By those neighbours, the Ba polyhedra share corners, edges and faces with one another and form a three-dimensional network; the Eu polyhedra share corners with one another and form sheets; no two Se share an anion. All the bonds between cations and anions together form a three-dimensional network.

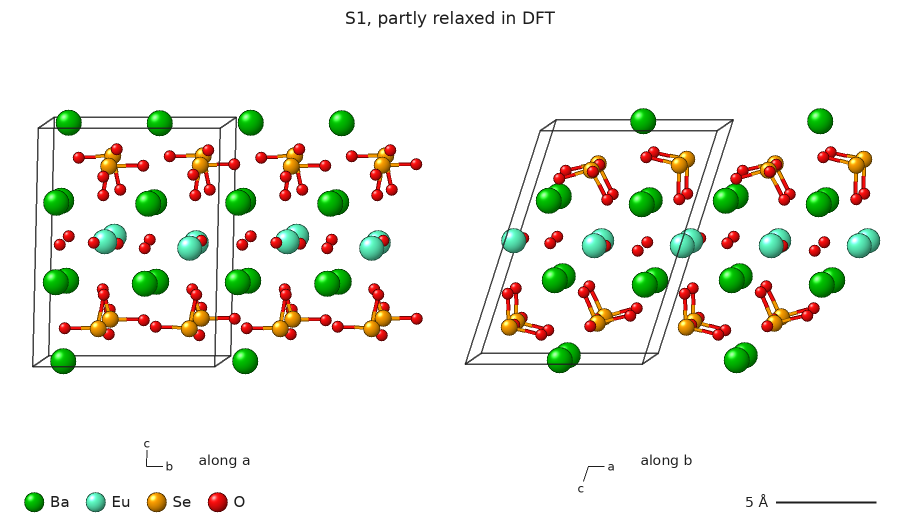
S1, partly relaxed in DFT, seen along a (left) and along b (right), with its conventional cell outlined. The bonds of Ba and Eu are left out.

Volume 17.61 Å³/atom. Energy 0.0 meV/atom above DFT's lowest, where the learned potential had 0.0 above its own lowest of these.
On the final k-mesh, 3×3×2, the largest force is 0.056 eV/Å.
It is a metal, with 0.075 states per eV and atom at the Fermi level (0.075 up and 0.000 down), whose weight in the atoms' spheres is 86% Eu f and 12% O p.
The net moment's size is 24.00 μB for the 54 atoms, with O -0.11 to 0.00 and Eu 5.78 in the atoms' spheres.
The relaxation and the bands in r²SCAN+rVV10 took 10827 s on 60 CPU cores (AMD EPYC).
The bands nearest the Fermi level, in eV from it, for the up spin:
Γ: -0.80 -0.78 -0.74 -0.72 -0.70 -0.60 -0.51 -0.38 0.03 0.06 0.42 0.66 0.70 2.85 3.05 3.14
Z: -0.82 -0.77 -0.77 -0.71 -0.71 -0.54 -0.54 -0.36 -0.36 0.12 0.12 0.64 0.64 3.00 3.00 3.28
D: -0.83 -0.77 -0.77 -0.71 -0.71 -0.55 -0.55 -0.36 -0.36 0.12 0.12 0.64 0.64 2.97 2.97 3.24
B: -0.80 -0.78 -0.74 -0.72 -0.70 -0.60 -0.51 -0.38 0.03 0.06 0.42 0.67 0.70 2.87 3.06 3.12
A: -0.82 -0.81 -0.78 -0.69 -0.66 -0.62 -0.58 -0.25 -0.24 0.21 0.22 0.41 0.43 2.93 3.06 3.10
E: -0.87 -0.78 -0.78 -0.70 -0.70 -0.50 -0.50 -0.45 -0.45 0.21 0.21 0.24 0.24 3.01 3.01 3.25
C_2: -0.87 -0.78 -0.78 -0.70 -0.70 -0.50 -0.50 -0.45 -0.45 0.21 0.21 0.24 0.24 3.02 3.02 3.31
Y_2: -0.82 -0.81 -0.78 -0.69 -0.66 -0.62 -0.58 -0.25 -0.24 0.21 0.22 0.41 0.43 2.93 3.08 3.10
0.2 of the way from Γ to Z: -0.80 -0.78 -0.74 -0.72 -0.70 -0.60 -0.50 -0.38 0.00 0.06 0.40 0.66 0.70 2.86 3.05 3.15
0.4 of the way from Γ to Z: -0.79 -0.79 -0.73 -0.73 -0.70 -0.60 -0.49 -0.41 -0.07 0.06 0.32 0.64 0.69 2.90 3.05 3.17
0.6 of the way from Γ to Z: -0.80 -0.79 -0.74 -0.72 -0.70 -0.59 -0.46 -0.45 -0.17 0.07 0.24 0.63 0.67 2.94 3.04 3.20
0.8 of the way from Γ to Z: -0.81 -0.78 -0.75 -0.71 -0.70 -0.57 -0.50 -0.42 -0.27 0.09 0.17 0.63 0.65 2.98 3.02 3.24
0.2 of the way from Z to D: -0.82 -0.77 -0.77 -0.71 -0.71 -0.54 -0.54 -0.36 -0.36 0.12 0.12 0.64 0.64 3.02 3.02 3.24
0.4 of the way from Z to D: -0.82 -0.77 -0.77 -0.71 -0.71 -0.54 -0.54 -0.36 -0.36 0.12 0.12 0.64 0.64 3.07 3.07 3.16
0.6 of the way from Z to D: -0.83 -0.77 -0.77 -0.71 -0.71 -0.55 -0.55 -0.36 -0.36 0.12 0.12 0.64 0.64 3.05 3.05 3.16
0.8 of the way from Z to D: -0.83 -0.77 -0.77 -0.71 -0.71 -0.55 -0.55 -0.36 -0.36 0.12 0.12 0.64 0.64 2.99 2.99 3.22
0.2 of the way from D to B: -0.82 -0.78 -0.75 -0.71 -0.70 -0.58 -0.50 -0.42 -0.27 0.09 0.17 0.63 0.65 2.93 3.01 3.22
0.4 of the way from D to B: -0.80 -0.79 -0.74 -0.72 -0.70 -0.59 -0.46 -0.46 -0.17 0.07 0.24 0.64 0.67 2.90 3.05 3.18
0.6 of the way from D to B: -0.79 -0.79 -0.73 -0.73 -0.70 -0.60 -0.49 -0.41 -0.07 0.06 0.32 0.65 0.69 2.88 3.08 3.13
0.8 of the way from D to B: -0.80 -0.78 -0.74 -0.72 -0.70 -0.60 -0.50 -0.39 0.00 0.06 0.39 0.66 0.70 2.87 3.07 3.11
0.2 of the way from B to Γ: -0.80 -0.78 -0.74 -0.72 -0.70 -0.60 -0.51 -0.38 0.03 0.06 0.42 0.67 0.70 2.89 3.04 3.13
0.4 of the way from B to Γ: -0.80 -0.78 -0.74 -0.72 -0.70 -0.60 -0.51 -0.38 0.03 0.06 0.42 0.66 0.70 2.95 2.98 3.17
0.6 of the way from B to Γ: -0.80 -0.78 -0.74 -0.72 -0.70 -0.60 -0.51 -0.38 0.03 0.06 0.42 0.66 0.70 2.92 3.03 3.12
0.8 of the way from B to Γ: -0.80 -0.78 -0.74 -0.72 -0.70 -0.60 -0.51 -0.38 0.03 0.06 0.42 0.66 0.70 2.87 3.07 3.11
0.2 of the way from Γ to A: -0.80 -0.78 -0.74 -0.72 -0.70 -0.60 -0.51 -0.37 0.01 0.06 0.42 0.64 0.66 2.86 3.06 3.13
0.4 of the way from Γ to A: -0.81 -0.79 -0.75 -0.71 -0.70 -0.60 -0.52 -0.36 -0.02 0.07 0.41 0.56 0.57 2.88 3.07 3.12
0.6 of the way from Γ to A: -0.81 -0.79 -0.76 -0.70 -0.69 -0.61 -0.54 -0.34 -0.09 0.10 0.41 0.44 0.50 2.90 3.07 3.10
0.8 of the way from Γ to A: -0.81 -0.81 -0.78 -0.69 -0.67 -0.62 -0.57 -0.31 -0.17 0.15 0.32 0.41 0.45 2.92 3.06 3.10
0.2 of the way from A to E: -0.82 -0.80 -0.78 -0.69 -0.66 -0.62 -0.58 -0.26 -0.26 0.21 0.22 0.39 0.41 2.93 3.06 3.10
0.4 of the way from A to E: -0.84 -0.80 -0.78 -0.69 -0.67 -0.60 -0.57 -0.30 -0.29 0.21 0.22 0.34 0.35 2.94 3.07 3.12
0.6 of the way from A to E: -0.86 -0.79 -0.78 -0.70 -0.68 -0.58 -0.55 -0.36 -0.34 0.21 0.21 0.29 0.29 2.96 3.06 3.17
0.8 of the way from A to E: -0.87 -0.78 -0.77 -0.70 -0.69 -0.54 -0.52 -0.42 -0.40 0.21 0.21 0.25 0.26 2.98 3.04 3.21
0.2 of the way from E to Z: -0.87 -0.78 -0.78 -0.70 -0.70 -0.52 -0.52 -0.43 -0.43 0.17 0.17 0.30 0.30 3.02 3.02 3.25
0.4 of the way from E to Z: -0.86 -0.78 -0.78 -0.70 -0.70 -0.53 -0.53 -0.40 -0.40 0.14 0.14 0.41 0.41 3.02 3.02 3.25
0.6 of the way from E to Z: -0.84 -0.77 -0.77 -0.70 -0.70 -0.54 -0.54 -0.38 -0.38 0.13 0.13 0.52 0.52 3.01 3.01 3.25
0.8 of the way from E to Z: -0.83 -0.77 -0.77 -0.71 -0.71 -0.54 -0.54 -0.36 -0.36 0.12 0.12 0.60 0.60 3.01 3.01 3.27
0.2 of the way from Z to C_2: -0.83 -0.77 -0.77 -0.71 -0.71 -0.54 -0.54 -0.36 -0.36 0.12 0.12 0.60 0.60 3.01 3.01 3.27
0.4 of the way from Z to C_2: -0.84 -0.78 -0.78 -0.70 -0.70 -0.54 -0.54 -0.38 -0.38 0.13 0.13 0.52 0.52 3.02 3.02 3.27
0.6 of the way from Z to C_2: -0.86 -0.78 -0.78 -0.70 -0.70 -0.53 -0.53 -0.40 -0.40 0.14 0.14 0.41 0.41 3.02 3.02 3.29
0.8 of the way from Z to C_2: -0.87 -0.78 -0.78 -0.70 -0.70 -0.52 -0.52 -0.43 -0.43 0.17 0.17 0.30 0.30 3.02 3.02 3.31
0.2 of the way from C_2 to Y_2: -0.87 -0.78 -0.78 -0.70 -0.69 -0.54 -0.51 -0.42 -0.40 0.21 0.21 0.25 0.26 2.98 3.04 3.26
0.4 of the way from C_2 to Y_2: -0.86 -0.79 -0.78 -0.70 -0.68 -0.58 -0.55 -0.36 -0.34 0.21 0.21 0.29 0.30 2.96 3.07 3.20
0.6 of the way from C_2 to Y_2: -0.84 -0.80 -0.78 -0.69 -0.67 -0.60 -0.57 -0.30 -0.29 0.21 0.22 0.34 0.35 2.94 3.08 3.15
0.8 of the way from C_2 to Y_2: -0.83 -0.80 -0.78 -0.69 -0.66 -0.62 -0.58 -0.26 -0.26 0.21 0.22 0.39 0.41 2.93 3.09 3.11
0.2 of the way from Y_2 to Γ: -0.81 -0.81 -0.78 -0.69 -0.67 -0.62 -0.57 -0.30 -0.17 0.15 0.32 0.41 0.45 2.92 3.09 3.10
0.4 of the way from Y_2 to Γ: -0.81 -0.80 -0.76 -0.70 -0.69 -0.61 -0.54 -0.34 -0.09 0.10 0.41 0.44 0.50 2.91 3.09 3.10
0.6 of the way from Y_2 to Γ: -0.81 -0.79 -0.75 -0.71 -0.70 -0.60 -0.52 -0.36 -0.02 0.07 0.41 0.56 0.57 2.88 3.08 3.12
0.8 of the way from Y_2 to Γ: -0.80 -0.78 -0.74 -0.72 -0.70 -0.60 -0.51 -0.37 0.01 0.06 0.42 0.64 0.66 2.86 3.06 3.13
The bands nearest the Fermi level, in eV from it, for the down spin:
Γ: -1.83 -1.80 -1.76 -1.38 -1.30 -1.23 -1.22 -1.22 2.89 3.09 3.13 3.18 3.33 3.38 3.43 3.56
Z: -1.90 -1.90 -1.79 -1.79 -1.54 -1.54 -1.22 -1.22 3.05 3.05 3.27 3.27 3.47 3.47 3.66 3.66
D: -1.89 -1.89 -1.78 -1.78 -1.54 -1.54 -1.22 -1.22 3.03 3.03 3.20 3.20 3.50 3.50 3.67 3.67
B: -1.86 -1.82 -1.74 -1.37 -1.30 -1.23 -1.22 -1.22 2.92 3.04 3.17 3.19 3.22 3.34 3.50 3.54
A: -1.87 -1.87 -1.86 -1.78 -1.49 -1.44 -1.30 -1.23 2.97 3.08 3.13 3.23 3.35 3.36 3.68 3.94
E: -1.90 -1.90 -1.83 -1.83 -1.60 -1.60 -1.51 -1.51 3.05 3.05 3.27 3.27 3.79 3.79 3.88 3.88
C_2: -1.89 -1.89 -1.83 -1.83 -1.60 -1.60 -1.51 -1.51 3.03 3.03 3.33 3.33 3.84 3.84 3.87 3.87
Y_2: -1.88 -1.85 -1.85 -1.78 -1.49 -1.44 -1.30 -1.23 2.95 3.09 3.11 3.29 3.33 3.42 3.62 3.93
0.2 of the way from Γ to Z: -1.82 -1.81 -1.76 -1.41 -1.35 -1.26 -1.22 -1.22 2.91 3.09 3.14 3.21 3.33 3.39 3.44 3.57
0.4 of the way from Γ to Z: -1.81 -1.81 -1.77 -1.54 -1.47 -1.33 -1.22 -1.22 2.94 3.09 3.16 3.27 3.33 3.41 3.45 3.60
0.6 of the way from Γ to Z: -1.80 -1.78 -1.75 -1.72 -1.67 -1.39 -1.22 -1.22 2.98 3.08 3.19 3.31 3.38 3.46 3.47 3.67
0.8 of the way from Γ to Z: -1.87 -1.87 -1.79 -1.78 -1.63 -1.46 -1.22 -1.22 3.02 3.07 3.23 3.29 3.44 3.47 3.55 3.76
0.2 of the way from Z to D: -1.90 -1.90 -1.79 -1.79 -1.54 -1.54 -1.22 -1.22 3.06 3.06 3.24 3.24 3.47 3.47 3.66 3.66
0.4 of the way from Z to D: -1.89 -1.89 -1.78 -1.78 -1.54 -1.54 -1.22 -1.22 3.09 3.09 3.19 3.19 3.47 3.47 3.66 3.66
0.6 of the way from Z to D: -1.89 -1.89 -1.78 -1.78 -1.54 -1.54 -1.22 -1.22 3.08 3.08 3.17 3.17 3.48 3.48 3.66 3.66
0.8 of the way from Z to D: -1.89 -1.89 -1.78 -1.78 -1.54 -1.54 -1.22 -1.22 3.04 3.04 3.19 3.19 3.49 3.49 3.67 3.67
0.2 of the way from D to B: -1.87 -1.87 -1.79 -1.77 -1.63 -1.46 -1.22 -1.22 2.99 3.07 3.18 3.21 3.45 3.51 3.56 3.77
0.4 of the way from D to B: -1.81 -1.77 -1.75 -1.72 -1.67 -1.39 -1.22 -1.22 2.96 3.10 3.15 3.22 3.37 3.46 3.51 3.74
0.6 of the way from D to B: -1.83 -1.81 -1.75 -1.54 -1.47 -1.33 -1.22 -1.22 2.94 3.08 3.15 3.22 3.29 3.39 3.51 3.64
0.8 of the way from D to B: -1.85 -1.82 -1.75 -1.41 -1.35 -1.26 -1.22 -1.22 2.93 3.05 3.17 3.22 3.22 3.35 3.50 3.58
0.2 of the way from B to Γ: -1.85 -1.81 -1.74 -1.37 -1.30 -1.23 -1.22 -1.22 2.94 3.02 3.18 3.19 3.21 3.35 3.49 3.53
0.4 of the way from B to Γ: -1.84 -1.81 -1.75 -1.37 -1.30 -1.23 -1.22 -1.22 2.98 2.99 3.17 3.19 3.23 3.36 3.48 3.52
0.6 of the way from B to Γ: -1.84 -1.81 -1.75 -1.37 -1.30 -1.23 -1.22 -1.22 2.94 3.05 3.14 3.18 3.28 3.37 3.46 3.52
0.8 of the way from B to Γ: -1.83 -1.81 -1.76 -1.38 -1.30 -1.23 -1.22 -1.22 2.91 3.10 3.11 3.18 3.32 3.38 3.44 3.54
0.2 of the way from Γ to A: -1.83 -1.80 -1.76 -1.42 -1.30 -1.27 -1.24 -1.22 2.90 3.10 3.12 3.19 3.33 3.38 3.48 3.58
0.4 of the way from Γ to A: -1.83 -1.78 -1.76 -1.55 -1.43 -1.30 -1.27 -1.23 2.92 3.10 3.12 3.21 3.33 3.38 3.59 3.62
0.6 of the way from Γ to A: -1.83 -1.79 -1.75 -1.66 -1.65 -1.32 -1.30 -1.23 2.94 3.09 3.12 3.22 3.34 3.38 3.63 3.76
0.8 of the way from Γ to A: -1.87 -1.85 -1.83 -1.78 -1.56 -1.38 -1.30 -1.23 2.96 3.08 3.13 3.23 3.35 3.36 3.67 3.88
0.2 of the way from A to E: -1.87 -1.86 -1.84 -1.78 -1.51 -1.46 -1.35 -1.27 2.97 3.09 3.13 3.26 3.35 3.38 3.72 3.95
0.4 of the way from A to E: -1.86 -1.83 -1.81 -1.74 -1.58 -1.54 -1.44 -1.35 2.97 3.10 3.15 3.34 3.36 3.46 3.82 3.95
0.6 of the way from A to E: -1.85 -1.82 -1.80 -1.78 -1.69 -1.65 -1.50 -1.41 2.99 3.10 3.19 3.33 3.50 3.57 3.92 3.96
0.8 of the way from A to E: -1.91 -1.88 -1.83 -1.83 -1.66 -1.59 -1.54 -1.46 3.02 3.08 3.23 3.30 3.65 3.72 3.88 4.02
0.2 of the way from E to Z: -1.90 -1.90 -1.82 -1.82 -1.63 -1.63 -1.49 -1.49 3.05 3.05 3.27 3.27 3.76 3.76 3.87 3.87
0.4 of the way from E to Z: -1.85 -1.85 -1.80 -1.80 -1.67 -1.67 -1.44 -1.44 3.06 3.06 3.26 3.26 3.69 3.69 3.82 3.82
0.6 of the way from E to Z: -1.82 -1.82 -1.78 -1.78 -1.61 -1.61 -1.36 -1.36 3.06 3.06 3.26 3.26 3.59 3.59 3.73 3.73
0.8 of the way from E to Z: -1.87 -1.87 -1.79 -1.79 -1.55 -1.55 -1.26 -1.26 3.05 3.05 3.26 3.26 3.50 3.50 3.68 3.68
0.2 of the way from Z to C_2: -1.87 -1.87 -1.79 -1.79 -1.55 -1.55 -1.26 -1.26 3.05 3.05 3.27 3.27 3.50 3.50 3.68 3.68
0.4 of the way from Z to C_2: -1.83 -1.83 -1.78 -1.78 -1.61 -1.61 -1.36 -1.36 3.05 3.05 3.28 3.28 3.59 3.59 3.74 3.74
0.6 of the way from Z to C_2: -1.85 -1.85 -1.80 -1.80 -1.67 -1.67 -1.44 -1.44 3.04 3.04 3.30 3.30 3.70 3.70 3.81 3.81
0.8 of the way from Z to C_2: -1.90 -1.90 -1.82 -1.82 -1.63 -1.63 -1.49 -1.49 3.04 3.04 3.32 3.32 3.80 3.80 3.85 3.85
0.2 of the way from C_2 to Y_2: -1.90 -1.89 -1.83 -1.83 -1.66 -1.59 -1.54 -1.46 3.00 3.06 3.27 3.37 3.70 3.73 3.92 3.98
0.4 of the way from C_2 to Y_2: -1.85 -1.82 -1.80 -1.78 -1.69 -1.65 -1.50 -1.41 2.98 3.08 3.21 3.39 3.55 3.56 3.86 3.97
0.6 of the way from C_2 to Y_2: -1.85 -1.83 -1.81 -1.75 -1.58 -1.54 -1.44 -1.35 2.96 3.10 3.15 3.41 3.42 3.44 3.74 3.96
0.8 of the way from C_2 to Y_2: -1.86 -1.84 -1.83 -1.78 -1.51 -1.46 -1.35 -1.27 2.96 3.10 3.12 3.33 3.36 3.42 3.65 3.94
0.2 of the way from Y_2 to Γ: -1.86 -1.85 -1.83 -1.78 -1.56 -1.38 -1.30 -1.23 2.95 3.09 3.11 3.27 3.35 3.42 3.62 3.87
0.4 of the way from Y_2 to Γ: -1.82 -1.79 -1.75 -1.66 -1.66 -1.32 -1.30 -1.23 2.94 3.10 3.11 3.24 3.37 3.39 3.60 3.75
0.6 of the way from Y_2 to Γ: -1.83 -1.78 -1.76 -1.55 -1.43 -1.30 -1.27 -1.23 2.92 3.10 3.11 3.21 3.36 3.38 3.57 3.59
0.8 of the way from Y_2 to Γ: -1.83 -1.80 -1.77 -1.42 -1.30 -1.27 -1.24 -1.22 2.90 3.10 3.12 3.19 3.34 3.38 3.48 3.55
The density of states per eV and atom, smeared by 0.1 eV, against the energy in eV from the Fermi level. An orbital's share counts only what lies in the atoms' spheres. Energies with no states are left out. Columns: total, O p, Se p, Ba d, Ba f, Eu f, up, down.
-7.6: 0.05 0.02 0.01 0.00 0.00 0.00 0.03 0.02
-7.4: 0.37 0.17 0.08 0.00 0.00 0.00 0.19 0.18
-7.2: 0.57 0.26 0.13 0.00 0.00 0.00 0.29 0.28
-7.0: 0.61 0.28 0.14 0.00 0.00 0.00 0.31 0.30
-6.8: 0.60 0.26 0.14 0.00 0.00 0.00 0.30 0.30
-6.6: 0.51 0.22 0.12 0.00 0.00 0.00 0.24 0.26
-6.4: 0.35 0.15 0.08 0.00 0.00 0.00 0.17 0.18
-6.2: 0.40 0.18 0.09 0.00 0.00 0.00 0.20 0.20
-6.0: 0.44 0.19 0.10 0.00 0.00 0.00 0.22 0.22
-5.8: 0.37 0.17 0.08 0.00 0.00 0.00 0.19 0.19
-5.6: 0.13 0.06 0.03 0.00 0.00 0.00 0.06 0.06
-5.4: 0.04 0.02 0.01 0.00 0.00 0.00 0.02 0.02
-4.6: 0.02 0.01 0.00 0.00 0.00 0.00 0.01 0.01
-4.4: 0.29 0.18 0.00 0.00 0.00 0.00 0.15 0.14
-4.2: 0.64 0.39 0.01 0.00 0.00 0.00 0.33 0.31
-4.0: 0.97 0.61 0.01 0.00 0.00 0.00 0.50 0.47
-3.8: 0.88 0.56 0.00 0.01 0.00 0.00 0.42 0.45
-3.6: 0.29 0.18 0.00 0.00 0.00 0.00 0.12 0.17
-3.4: 0.50 0.32 0.00 0.00 0.00 0.00 0.27 0.23
-3.2: 1.10 0.71 0.01 0.01 0.00 0.01 0.56 0.54
-3.0: 1.38 0.90 0.01 0.01 0.00 0.01 0.70 0.68
-2.8: 1.33 0.88 0.01 0.01 0.00 0.02 0.67 0.65
-2.6: 1.08 0.71 0.01 0.01 0.00 0.03 0.56 0.53
-2.4: 0.94 0.53 0.03 0.01 0.00 0.10 0.58 0.36
-2.2: 1.34 0.75 0.05 0.01 0.00 0.13 0.76 0.58
-2.0: 1.28 0.75 0.04 0.01 0.00 0.08 0.61 0.67
-1.8: 0.80 0.47 0.02 0.00 0.00 0.06 0.32 0.48
-1.6: 0.32 0.16 0.00 0.00 0.00 0.09 0.16 0.16
-1.4: 0.42 0.14 0.00 0.00 0.00 0.22 0.31 0.11
-1.2: 0.45 0.16 0.00 0.00 0.00 0.22 0.35 0.10
-1.0: 0.44 0.04 0.00 0.00 0.00 0.37 0.43 0.01
-0.8: 0.57 0.04 0.00 0.00 0.00 0.51 0.57 0.00
-0.6: 0.27 0.02 0.00 0.00 0.00 0.23 0.27 0.00
-0.4: 0.14 0.02 0.00 0.00 0.00 0.12 0.14 0.00
-0.2: 0.06 0.01 0.00 0.00 0.00 0.05 0.06 0.00
0.0: 0.07 0.01 0.00 0.00 0.00 0.05 0.07 0.00
0.2: 0.11 0.01 0.00 0.00 0.00 0.10 0.11 0.00
0.4: 0.13 0.02 0.00 0.00 0.00 0.10 0.13 0.00
0.6: 0.06 0.01 0.00 0.00 0.00 0.04 0.06 0.00
0.8: 0.02 0.00 0.00 0.00 0.00 0.01 0.02 0.00
2.8: 0.05 0.01 0.01 0.00 0.00 0.00 0.04 0.02
3.0: 0.29 0.06 0.05 0.01 0.00 0.00 0.14 0.14
3.2: 0.35 0.07 0.06 0.01 0.00 0.00 0.17 0.18
3.4: 0.31 0.06 0.06 0.01 0.00 0.00 0.15 0.15
3.6: 0.27 0.04 0.05 0.01 0.00 0.00 0.13 0.13
3.8: 0.32 0.04 0.05 0.02 0.00 0.01 0.16 0.16
4.0: 0.55 0.06 0.06 0.04 0.00 0.08 0.25 0.29
4.2: 0.74 0.07 0.06 0.05 0.00 0.15 0.32 0.41
4.4: 0.73 0.08 0.06 0.07 0.00 0.08 0.36 0.37
4.6: 0.63 0.06 0.04 0.06 0.00 0.07 0.25 0.37
4.8: 0.93 0.07 0.05 0.07 0.00 0.30 0.27 0.66
5.0: 1.18 0.07 0.04 0.07 0.00 0.56 0.30 0.88
5.2: 1.15 0.08 0.04 0.08 0.00 0.53 0.33 0.81
5.4: 0.94 0.08 0.04 0.09 0.00 0.31 0.32 0.62
5.6: 0.84 0.09 0.04 0.09 0.01 0.18 0.32 0.52
5.8: 0.71 0.08 0.03 0.10 0.01 0.07 0.32 0.40
6.0: 0.67 0.08 0.03 0.10 0.01 0.03 0.33 0.34
6.2: 0.69 0.09 0.04 0.11 0.01 0.02 0.35 0.35
6.4: 0.71 0.09 0.04 0.12 0.01 0.02 0.34 0.37
6.6: 0.75 0.09 0.04 0.13 0.01 0.01 0.39 0.36
6.8: 0.78 0.10 0.04 0.14 0.01 0.01 0.39 0.39
7.0: 0.79 0.10 0.04 0.15 0.02 0.01 0.40 0.39
7.2: 0.72 0.09 0.04 0.14 0.02 0.01 0.35 0.37
7.4: 0.69 0.08 0.03 0.15 0.02 0.00 0.35 0.34
7.6: 0.78 0.08 0.03 0.18 0.02 0.00 0.39 0.39
7.8: 0.76 0.08 0.02 0.18 0.03 0.00 0.38 0.38
8.0: 0.71 0.07 0.02 0.17 0.03 0.00 0.35 0.36
8.2: 0.67 0.06 0.02 0.15 0.03 0.00 0.33 0.35
8.4: 0.54 0.05 0.02 0.11 0.04 0.00 0.24 0.30
8.6: 0.52 0.05 0.02 0.08 0.06 0.00 0.25 0.27
8.8: 0.54 0.04 0.02 0.05 0.11 0.00 0.27 0.28
9.0: 0.60 0.04 0.01 0.03 0.18 0.00 0.34 0.26

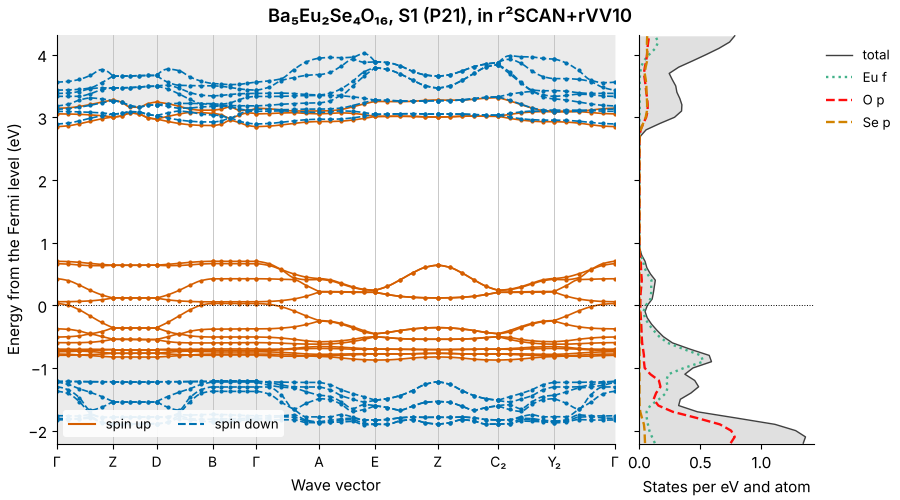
Bands and density of states of S1, in its cell of 54 atoms. It is a metal. Dots are calculated levels and lines join them in order of energy; only 16 bands round the Fermi level were kept for each spin, and any others lie in the grey areas.

S11, an ordered state, has 54 atoms in the cell that was calculated.
Its relaxation, from the learned potential's structure, with the volume in Å³/atom, the pressure in GPa, the largest force in eV/Å and the energy in meV/atom above the last step's:
17.643 +1.35 0.750 +2.76
17.348 +1.89 0.711 +3.24
17.714 -0.16 0.082 +0.82
17.645 0.00 0.100 +0.62
17.547 +0.13 0.100 +0.35
17.588 +0.12 0.095 +0.11
17.721 -0.11 0.094 +0.24
17.655 -0.02 0.048 -0.01
17.626 +0.01 0.038 0.00
Relaxed:
P-1; a 8.902, b 9.065, c 11.800, α 90.1, β 91.6, γ 90.1
Ba 2i 0.477 0.507 0.174
Ba 2i 0.993 0.997 0.832
Ba 2i 0.496 0.025 0.174
Ba 2i 0.993 0.503 0.832
Ba 1b 0.000 0.000 0.500
Ba 1g 0.000 0.500 0.500
Eu 2i 0.250 0.250 0.995
Eu 2i 0.249 0.751 0.998
Se 2i 0.252 0.772 0.343
Se 2i 0.741 0.275 0.332
Se 2i 0.744 0.772 0.325
Se 2i 0.248 0.269 0.345
O 2i 0.790 0.504 0.995
O 2i 0.292 0.004 0.998
O 2i 0.220 0.043 0.667
O 2i 0.750 0.764 0.800
O 2i 0.757 0.273 0.800
O 2i 0.196 0.768 0.801
O 2i 0.554 0.268 0.304
O 2i 0.938 0.762 0.630
O 2i 0.563 0.766 0.279
O 2i 0.779 0.459 0.333
O 2i 0.930 0.259 0.620
O 2i 0.829 0.736 0.199
O 2i 0.752 0.042 0.667
O 2i 0.244 0.457 0.342
O 2i 0.495 0.708 0.989
O 2i 0.003 0.794 0.997
Ba has 7 to 9 O at 2.68–3.27 Å (uncounted ones from 3.22); Eu has 6 O at 2.23–2.42 Å; Se has 3 O at 1.69–1.73 Å.
By those neighbours, the Ba polyhedra share corners, edges and faces with one another and form a three-dimensional network; the Eu polyhedra share corners with one another and form sheets; no two Se share an anion. All the bonds between cations and anions together form a three-dimensional network.

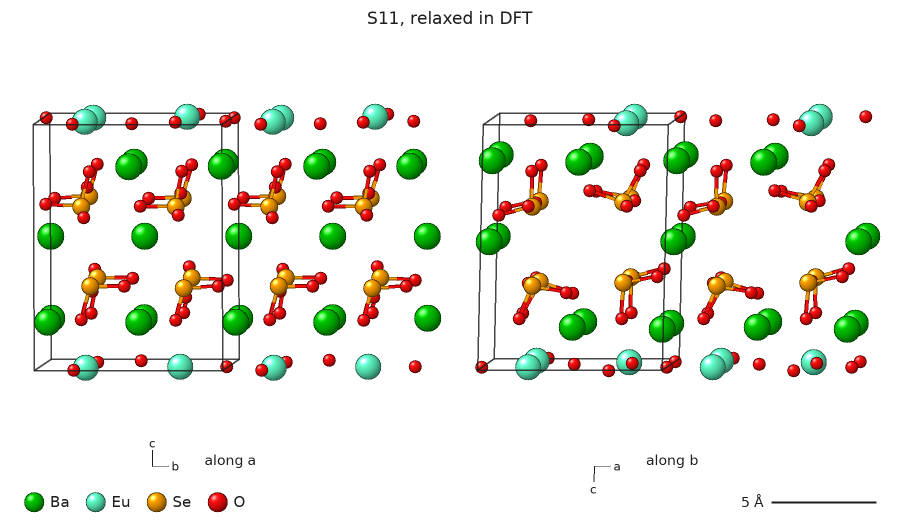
S11, relaxed in DFT, seen along a (left) and along b (right), with its conventional cell outlined. The bonds of Ba and Eu are left out.

Volume 17.63 Å³/atom. Energy +3.2 meV/atom above DFT's lowest, where the learned potential had +4.3 above its own lowest of these.
On the final k-mesh, 3×3×2, the largest force is 0.030 eV/Å.
The gap is 0.47 eV, and the smallest direct one 0.48 eV.
The valence top lies at k = (0.333, 0.000, 0.500) in the calculated cell's axes in the up spin, and is 91% Eu f and 7% O p. Its inverse masses along x, y and z are 0.10, 0.08 and 0.02 per electron mass.
The conduction bottom lies at k = (0.333, 0.333, 0.000) in the calculated cell's axes in the up spin, and is 88% Eu f and 10% O p. Its inverse masses along x, y and z are 0.12, 0.80 and 0.01 per electron mass.
The net moment's size is 24.00 μB for the 54 atoms, with O -0.12 to 0.00 and Eu 5.79 in the atoms' spheres.
The relaxation and the bands in r²SCAN+rVV10 took 14146 s on 60 CPU cores (AMD EPYC).
The density of states per eV and atom, smeared by 0.1 eV, against the energy in eV from the valence top. An orbital's share counts only what lies in the atoms' spheres. Energies with no states are left out. Columns: total, O p, Se p, Ba d, Eu f, up, down.
-7.4: 0.11 0.05 0.02 0.00 0.00 0.06 0.05
-7.2: 0.40 0.18 0.09 0.00 0.00 0.21 0.19
-7.0: 0.61 0.28 0.14 0.00 0.00 0.31 0.30
-6.8: 0.65 0.29 0.15 0.00 0.00 0.33 0.32
-6.6: 0.63 0.28 0.15 0.00 0.00 0.32 0.31
-6.4: 0.39 0.18 0.09 0.00 0.00 0.18 0.21
-6.2: 0.37 0.16 0.09 0.00 0.00 0.18 0.19
-6.0: 0.37 0.17 0.09 0.00 0.00 0.19 0.19
-5.8: 0.44 0.19 0.10 0.00 0.00 0.22 0.22
-5.6: 0.31 0.14 0.07 0.00 0.00 0.15 0.16
-5.4: 0.14 0.07 0.03 0.00 0.00 0.07 0.07
-5.2: 0.03 0.01 0.01 0.00 0.00 0.01 0.01
-4.4: 0.06 0.04 0.00 0.00 0.00 0.03 0.03
-4.2: 0.47 0.28 0.00 0.00 0.00 0.24 0.23
-4.0: 0.77 0.48 0.01 0.00 0.00 0.39 0.38
-3.8: 0.88 0.56 0.00 0.00 0.00 0.45 0.43
-3.6: 0.68 0.44 0.00 0.00 0.00 0.32 0.36
-3.4: 0.31 0.20 0.00 0.00 0.00 0.13 0.18
-3.2: 0.72 0.46 0.01 0.00 0.00 0.39 0.33
-3.0: 1.17 0.75 0.01 0.01 0.01 0.58 0.59
-2.8: 1.47 0.95 0.01 0.01 0.02 0.74 0.73
-2.6: 1.22 0.81 0.01 0.01 0.02 0.62 0.60
-2.4: 0.94 0.61 0.01 0.01 0.03 0.49 0.44
-2.2: 1.06 0.59 0.03 0.01 0.11 0.65 0.41
-2.0: 1.40 0.80 0.05 0.01 0.11 0.74 0.65
-1.8: 1.22 0.72 0.04 0.01 0.07 0.57 0.65
-1.6: 0.56 0.34 0.01 0.00 0.04 0.21 0.35
-1.4: 0.20 0.11 0.00 0.00 0.04 0.09 0.12
-1.2: 0.52 0.18 0.00 0.00 0.25 0.39 0.13
-1.0: 0.39 0.13 0.00 0.00 0.20 0.33 0.06
-0.8: 0.08 0.01 0.00 0.00 0.07 0.08 0.00
-0.6: 0.48 0.01 0.00 0.00 0.45 0.48 0.00
-0.4: 0.45 0.03 0.00 0.00 0.40 0.45 0.00
-0.2: 0.31 0.02 0.00 0.00 0.27 0.31 0.00
0.0: 0.17 0.01 0.00 0.00 0.15 0.17 0.00
0.2: 0.01 0.00 0.00 0.00 0.01 0.01 0.00
0.4: 0.08 0.01 0.00 0.00 0.07 0.08 0.00
0.6: 0.18 0.02 0.00 0.00 0.14 0.18 0.00
0.8: 0.09 0.02 0.00 0.00 0.06 0.09 0.00
1.0: 0.01 0.00 0.00 0.00 0.01 0.01 0.00
3.0: 0.08 0.01 0.01 0.00 0.00 0.05 0.04
3.2: 0.25 0.05 0.04 0.01 0.00 0.13 0.12
3.4: 0.39 0.07 0.07 0.01 0.00 0.19 0.20
3.6: 0.38 0.07 0.07 0.01 0.00 0.18 0.20
3.8: 0.40 0.06 0.07 0.02 0.00 0.20 0.20
4.0: 0.31 0.04 0.04 0.02 0.01 0.16 0.15
4.2: 0.54 0.05 0.05 0.03 0.12 0.22 0.32
4.4: 0.70 0.07 0.06 0.05 0.16 0.30 0.40
4.6: 0.62 0.07 0.05 0.06 0.04 0.33 0.30
4.8: 0.62 0.06 0.04 0.07 0.04 0.27 0.35
5.0: 0.78 0.07 0.04 0.07 0.16 0.28 0.49
5.2: 1.23 0.08 0.04 0.09 0.55 0.31 0.92
5.4: 1.08 0.08 0.04 0.08 0.44 0.33 0.75
5.6: 0.90 0.08 0.04 0.09 0.26 0.33 0.57
5.8: 0.90 0.09 0.04 0.10 0.22 0.34 0.56
6.0: 0.88 0.09 0.04 0.10 0.21 0.34 0.53
6.2: 0.81 0.09 0.04 0.11 0.11 0.35 0.46
6.4: 0.75 0.09 0.04 0.12 0.05 0.36 0.40
6.6: 0.71 0.09 0.04 0.12 0.03 0.35 0.36
6.8: 0.73 0.09 0.04 0.13 0.02 0.35 0.37

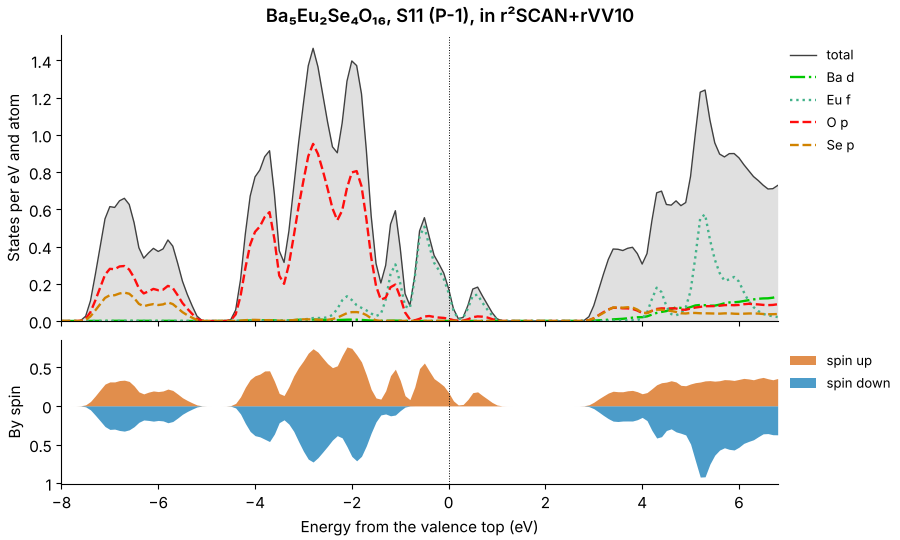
Density of states of S11, smeared by 0.1 eV. The gap on the k-mesh is 0.47 eV. The valence top has most weight on Eu f, and the conduction bottom on Eu f. No bands along a path were calculated for this cell of 54 atoms.

S2, an ordered state, has 54 atoms in the cell that was calculated.
Its relaxation, from the learned potential's structure, with the volume in Å³/atom, the pressure in GPa, the largest force in eV/Å and the energy in meV/atom above the last step's:
17.708 +1.34 0.744 +1.90
17.418 +1.84 0.714 +2.31
17.781 -0.27 0.095 +0.11
17.735 -0.13 0.111 +0.19
17.759 -0.03 0.029 0.00
Relaxed:
P21; a 8.858, b 9.124, c 12.535, α 90.0, β 108.8, γ 90.0
Ba 2a 0.340 0.574 0.675
Ba 2a 0.177 0.094 0.343
Ba 2a 0.827 0.102 0.666
Ba 2a 0.641 0.588 0.320
Ba 2a 0.002 0.596 0.997
Eu 2a 0.999 0.346 0.499
Eu 2a 0.501 0.845 0.501
Se 2a 0.673 0.328 0.844
Se 2a 0.671 0.826 0.839
Se 2a 0.164 0.324 0.828
Se 2a 0.160 0.825 0.821
O 2a 0.954 0.097 0.490
O 2a 0.532 0.097 0.497
O 2a 0.969 0.857 0.304
O 2a 0.983 0.365 0.306
O 2a 0.390 0.857 0.300
O 2a 0.383 0.375 0.301
O 2a 0.871 0.858 0.882
O 2a 0.674 0.331 0.217
O 2a 0.338 0.333 0.800
O 2a 0.127 0.858 0.123
O 2a 0.874 0.141 0.175
O 2a 0.329 0.140 0.175
O 2a 0.325 0.641 0.157
O 2a 0.866 0.640 0.164
O 2a 0.256 0.891 0.509
O 2a 0.740 0.802 0.480
Ba has 8 or 9 O at 2.68–3.27 Å (uncounted ones from 3.29); Eu has 6 O at 2.24–2.39 Å; Se has 3 O at 1.69–1.73 Å.
By those neighbours, the Ba polyhedra share corners, edges and faces with one another and form a three-dimensional network; the Eu polyhedra share corners with one another and form sheets; no two Se share an anion. All the bonds between cations and anions together form a three-dimensional network.

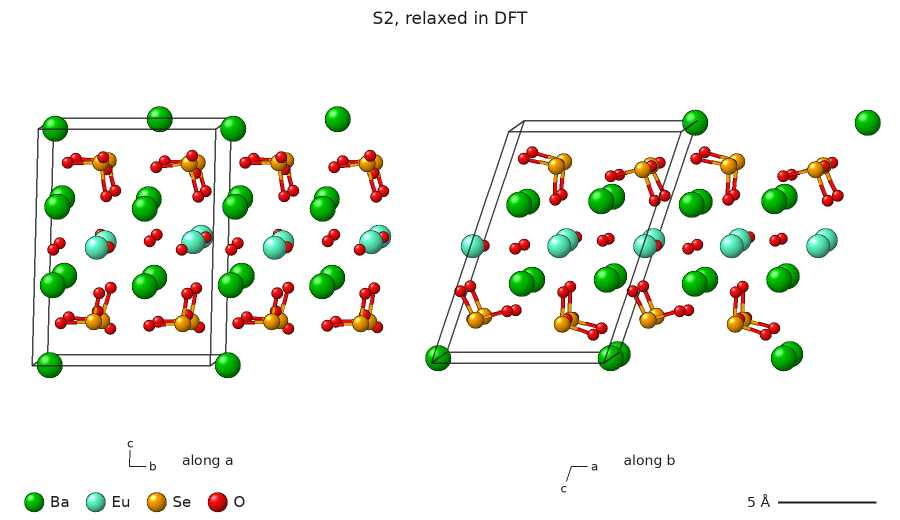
S2, relaxed in DFT, seen along a (left) and along b (right), with its conventional cell outlined. The bonds of Ba and Eu are left out.

Volume 17.76 Å³/atom. Energy +1.5 meV/atom above DFT's lowest, where the learned potential had +1.4 above its own lowest of these.
On the final k-mesh, 3×3×2, the largest force is 0.030 eV/Å.
It is a metal, with 0.074 states per eV and atom at the Fermi level (0.074 up and 0.000 down), whose weight in the atoms' spheres is 86% Eu f and 12% O p.
The net moment's size is 24.00 μB for the 54 atoms, with O -0.11 to 0.00 and Eu 5.77 in the atoms' spheres.
The relaxation and the bands in r²SCAN+rVV10 took 9240 s on 60 CPU cores (AMD EPYC).
The density of states per eV and atom, smeared by 0.1 eV, against the energy in eV from the Fermi level. An orbital's share counts only what lies in the atoms' spheres. Energies with no states are left out. Columns: total, O p, Se p, Ba d, Eu f, up, down.
-7.6: 0.05 0.02 0.01 0.00 0.00 0.03 0.02
-7.4: 0.37 0.16 0.08 0.00 0.00 0.19 0.18
-7.2: 0.59 0.27 0.13 0.00 0.00 0.30 0.29
-7.0: 0.67 0.30 0.15 0.00 0.00 0.34 0.33
-6.8: 0.59 0.27 0.14 0.00 0.00 0.30 0.29
-6.6: 0.49 0.22 0.12 0.00 0.00 0.23 0.26
-6.4: 0.34 0.15 0.08 0.00 0.00 0.16 0.18
-6.2: 0.40 0.17 0.09 0.00 0.00 0.20 0.20
-6.0: 0.44 0.19 0.10 0.00 0.00 0.22 0.22
-5.8: 0.35 0.15 0.08 0.00 0.00 0.17 0.18
-5.6: 0.14 0.07 0.03 0.00 0.00 0.07 0.07
-5.4: 0.02 0.01 0.00 0.00 0.00 0.01 0.01
-4.6: 0.02 0.01 0.00 0.00 0.00 0.01 0.01
-4.4: 0.38 0.23 0.00 0.00 0.00 0.20 0.18
-4.2: 0.76 0.47 0.01 0.00 0.00 0.39 0.38
-4.0: 0.93 0.59 0.00 0.00 0.00 0.47 0.46
-3.8: 0.73 0.47 0.00 0.00 0.00 0.35 0.38
-3.6: 0.31 0.20 0.00 0.00 0.00 0.13 0.18
-3.4: 0.61 0.39 0.00 0.00 0.00 0.32 0.29
-3.2: 1.13 0.73 0.01 0.01 0.01 0.57 0.55
-3.0: 1.39 0.90 0.01 0.01 0.02 0.71 0.69
-2.8: 1.31 0.87 0.01 0.01 0.02 0.66 0.65
-2.6: 1.02 0.66 0.01 0.01 0.04 0.53 0.49
-2.4: 0.99 0.55 0.03 0.01 0.11 0.62 0.37
-2.2: 1.34 0.76 0.04 0.01 0.12 0.73 0.61
-2.0: 1.24 0.73 0.04 0.01 0.07 0.59 0.65
-1.8: 0.72 0.42 0.02 0.00 0.06 0.28 0.44
-1.6: 0.30 0.14 0.00 0.00 0.09 0.16 0.14
-1.4: 0.44 0.14 0.00 0.00 0.22 0.32 0.12
-1.2: 0.43 0.14 0.00 0.00 0.21 0.34 0.09
-1.0: 0.44 0.04 0.00 0.00 0.37 0.43 0.00
-0.8: 0.57 0.04 0.00 0.00 0.50 0.57 0.00
-0.6: 0.27 0.02 0.00 0.00 0.23 0.27 0.00
-0.4: 0.14 0.02 0.00 0.00 0.11 0.14 0.00
-0.2: 0.06 0.01 0.00 0.00 0.04 0.06 0.00
0.0: 0.07 0.01 0.00 0.00 0.05 0.07 0.00
0.2: 0.11 0.01 0.00 0.00 0.10 0.11 0.00
0.4: 0.13 0.02 0.00 0.00 0.10 0.13 0.00
0.6: 0.06 0.01 0.00 0.00 0.04 0.06 0.00
0.8: 0.02 0.00 0.00 0.00 0.01 0.02 0.00
2.6: 0.01 0.00 0.00 0.00 0.00 0.00 0.00
2.8: 0.14 0.03 0.02 0.00 0.00 0.08 0.06
3.0: 0.28 0.05 0.05 0.01 0.00 0.13 0.15
3.2: 0.30 0.06 0.06 0.01 0.00 0.15 0.15
3.4: 0.29 0.05 0.06 0.01 0.00 0.15 0.14
3.6: 0.28 0.04 0.05 0.01 0.00 0.14 0.14
3.8: 0.40 0.06 0.07 0.02 0.01 0.20 0.19
4.0: 0.55 0.06 0.06 0.03 0.09 0.24 0.31
4.2: 0.64 0.06 0.05 0.04 0.15 0.27 0.36
4.4: 0.69 0.07 0.06 0.06 0.06 0.34 0.35
4.6: 0.73 0.07 0.06 0.07 0.08 0.31 0.41
4.8: 0.98 0.08 0.05 0.08 0.31 0.28 0.70
5.0: 1.18 0.07 0.04 0.08 0.56 0.28 0.90
5.2: 1.16 0.08 0.04 0.08 0.53 0.34 0.82
5.4: 0.95 0.08 0.04 0.09 0.30 0.34 0.61
5.6: 0.84 0.09 0.04 0.10 0.16 0.33 0.50
5.8: 0.75 0.09 0.04 0.11 0.07 0.34 0.41
6.0: 0.70 0.09 0.04 0.10 0.03 0.34 0.36
6.2: 0.71 0.09 0.04 0.11 0.02 0.35 0.36
6.4: 0.70 0.09 0.04 0.12 0.02 0.35 0.35
6.6: 0.71 0.09 0.04 0.13 0.01 0.35 0.36

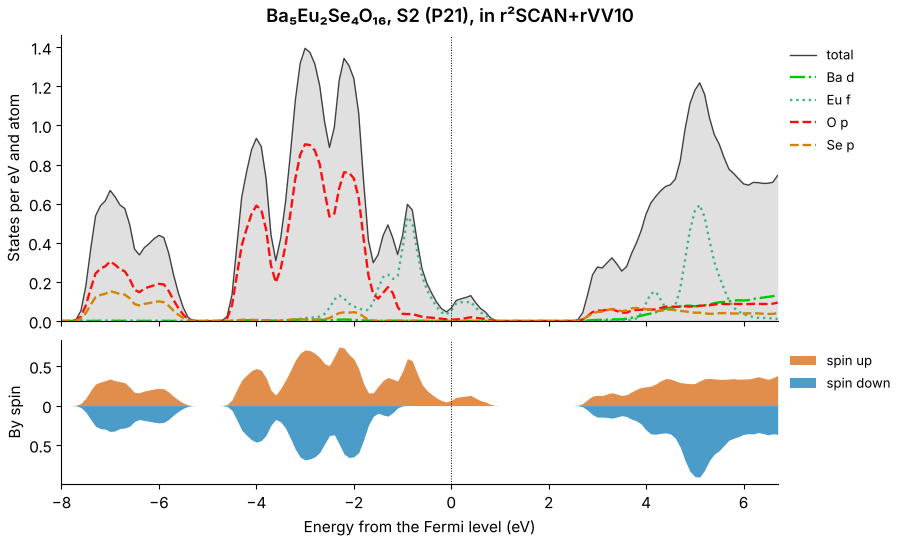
Density of states of S2, smeared by 0.1 eV. It is a metal. No bands along a path were calculated for this cell of 54 atoms.

S3, an ordered state, has 54 atoms in the cell that was calculated.
Its relaxation, from the learned potential's structure, with the volume in Å³/atom, the pressure in GPa, the largest force in eV/Å and the energy in meV/atom above the last step's:
17.447 +1.38 0.730 +2.31
17.766 +0.59 0.700 +2.62
17.562 -0.04 0.132 +0.49
17.532 -0.13 0.155 +0.45
17.527 +0.11 0.070 +0.15
17.524 +0.06 0.067 +0.11
17.528 +0.02 0.029 0.00
Relaxed:
P-1; a 8.906, b 9.101, c 11.708, α 86.8, β 87.2, γ 89.6
Ba 2i 0.006 0.000 0.175
Ba 2i 0.510 0.532 0.832
Ba 2i 0.018 0.488 0.173
Ba 2i 0.510 0.017 0.832
Ba 1h 0.500 0.500 0.500
Ba 1f 0.500 0.000 0.500
Eu 2i 0.250 0.254 0.993
Eu 2i 0.249 0.756 0.999
Se 2i 0.239 0.725 0.346
Se 2i 0.750 0.247 0.332
Se 2i 0.744 0.746 0.325
Se 2i 0.243 0.224 0.348
O 2i 0.788 0.996 0.008
O 2i 0.282 0.508 0.008
O 2i 0.344 0.287 0.798
O 2i 0.755 0.739 0.799
O 2i 0.754 0.219 0.798
O 2i 0.319 0.779 0.800
O 2i 0.936 0.234 0.299
O 2i 0.575 0.738 0.624
O 2i 0.925 0.736 0.277
O 2i 0.584 0.239 0.615
O 2i 0.277 0.568 0.662
O 2i 0.716 0.931 0.330
O 2i 0.746 0.460 0.667
O 2i 0.254 0.038 0.349
O 2i 0.998 0.710 0.994
O 2i 0.504 0.793 0.994
Ba has 8 or 9 O at 2.70–3.22 Å (uncounted ones from 3.24); Eu has 6 O at 2.23–2.44 Å; Se has 3 O at 1.69–1.73 Å.
By those neighbours, the Ba polyhedra share corners, edges and faces with one another and form a three-dimensional network; the Eu polyhedra share corners with one another and form sheets; no two Se share an anion. All the bonds between cations and anions together form a three-dimensional network.

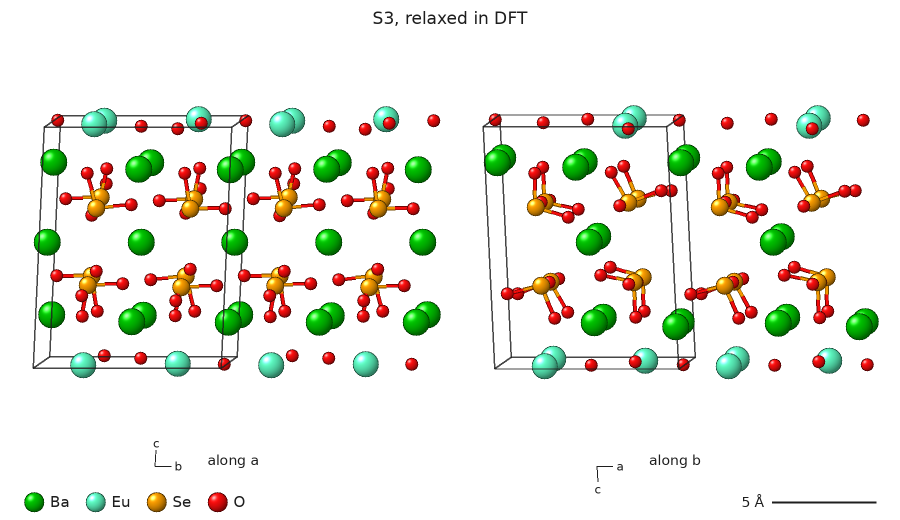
S3, relaxed in DFT, seen along a (left) and along b (right), with its conventional cell outlined. The bonds of Ba and Eu are left out.

Volume 17.53 Å³/atom. Energy +2.7 meV/atom above DFT's lowest, where the learned potential had +2.7 above its own lowest of these.
On the final k-mesh, 2×2×1, the largest force is 0.026 eV/Å.
The gap is 0.26 eV, and the smallest direct one 0.37 eV.
The valence top lies at k = (0.000, 0.000, 0.000) in the calculated cell's axes in the up spin, and is 86% Eu f and 12% O p. Its inverse masses along x, y and z are 0.12, 0.37 and -0.01 per electron mass.
The conduction bottom lies at k = (0.000, 0.500, 0.000) in the calculated cell's axes in the up spin, and is 91% Eu f and 7% O p. Its inverse masses along x, y and z are -0.05, -1.14 and 0.00 per electron mass.
The net moment's size is 24.00 μB for the 54 atoms, with O -0.12 to 0.00 and Eu 5.78 in the atoms' spheres.
The relaxation and the bands in r²SCAN+rVV10 took 6096 s on 60 CPU cores (AMD EPYC).
The density of states per eV and atom, smeared by 0.1 eV, against the energy in eV from the valence top. An orbital's share counts only what lies in the atoms' spheres. Energies with no states are left out. Columns: total, O p, Se p, Ba d, Eu f, up, down.
-7.6: 0.01 0.00 0.00 0.00 0.00 0.01 0.00
-7.4: 0.27 0.12 0.06 0.00 0.00 0.14 0.13
-7.2: 0.47 0.21 0.11 0.00 0.00 0.24 0.23
-7.0: 0.46 0.21 0.11 0.00 0.00 0.23 0.23
-6.8: 0.60 0.27 0.14 0.00 0.00 0.31 0.29
-6.6: 0.68 0.32 0.15 0.00 0.00 0.33 0.35
-6.4: 0.53 0.23 0.12 0.00 0.00 0.26 0.27
-6.2: 0.37 0.15 0.09 0.00 0.00 0.18 0.19
-6.0: 0.30 0.12 0.07 0.00 0.00 0.15 0.15
-5.8: 0.42 0.19 0.10 0.00 0.00 0.21 0.21
-5.6: 0.17 0.08 0.04 0.00 0.00 0.08 0.09
-5.4: 0.15 0.07 0.03 0.00 0.00 0.07 0.07
-5.2: 0.01 0.01 0.00 0.00 0.00 0.01 0.01
-4.4: 0.14 0.09 0.00 0.00 0.00 0.08 0.07
-4.2: 0.52 0.32 0.00 0.00 0.00 0.27 0.25
-4.0: 0.81 0.51 0.01 0.00 0.00 0.42 0.40
-3.8: 0.98 0.62 0.01 0.01 0.00 0.49 0.49
-3.6: 0.50 0.32 0.00 0.00 0.00 0.22 0.28
-3.4: 0.49 0.31 0.00 0.00 0.00 0.24 0.25
-3.2: 0.83 0.53 0.01 0.01 0.00 0.45 0.38
-3.0: 1.13 0.74 0.01 0.01 0.01 0.57 0.56
-2.8: 1.23 0.81 0.01 0.01 0.02 0.63 0.60
-2.6: 1.38 0.90 0.01 0.01 0.04 0.73 0.65
-2.4: 1.21 0.73 0.02 0.01 0.07 0.64 0.57
-2.2: 1.24 0.70 0.04 0.01 0.11 0.70 0.54
-2.0: 1.24 0.73 0.04 0.01 0.07 0.57 0.68
-1.8: 0.91 0.52 0.04 0.00 0.08 0.47 0.44
-1.6: 0.36 0.21 0.01 0.00 0.04 0.17 0.19
-1.4: 0.36 0.14 0.00 0.00 0.15 0.23 0.13
-1.2: 0.57 0.20 0.00 0.00 0.27 0.42 0.15
-1.0: 0.18 0.07 0.00 0.00 0.09 0.15 0.03
-0.8: 0.36 0.01 0.00 0.00 0.34 0.36 0.00
-0.6: 0.61 0.03 0.00 0.00 0.55 0.61 0.00
-0.4: 0.28 0.02 0.00 0.00 0.25 0.28 0.00
-0.2: 0.17 0.01 0.00 0.00 0.14 0.17 0.00
0.0: 0.05 0.01 0.00 0.00 0.04 0.05 0.00
0.2: 0.07 0.01 0.00 0.00 0.06 0.07 0.00
0.4: 0.14 0.01 0.00 0.00 0.12 0.14 0.00
0.6: 0.08 0.02 0.00 0.00 0.06 0.08 0.00
0.8: 0.07 0.02 0.00 0.00 0.05 0.07 0.00
1.0: 0.01 0.00 0.00 0.00 0.00 0.01 0.00
2.8: 0.01 0.00 0.00 0.00 0.00 0.01 0.01
3.0: 0.21 0.04 0.04 0.00 0.00 0.11 0.10
3.2: 0.39 0.08 0.07 0.01 0.00 0.20 0.20
3.4: 0.29 0.05 0.05 0.01 0.00 0.14 0.15
3.6: 0.27 0.04 0.05 0.01 0.00 0.13 0.14
3.8: 0.30 0.04 0.04 0.02 0.01 0.16 0.14
4.0: 0.53 0.06 0.06 0.04 0.04 0.26 0.27
4.2: 0.68 0.07 0.06 0.04 0.16 0.30 0.38
4.4: 0.63 0.07 0.06 0.04 0.10 0.26 0.37
4.6: 0.61 0.07 0.05 0.05 0.04 0.28 0.33
4.8: 0.63 0.06 0.04 0.06 0.09 0.26 0.36
5.0: 1.01 0.07 0.04 0.07 0.40 0.26 0.75
5.2: 1.31 0.10 0.05 0.09 0.57 0.40 0.91
5.4: 0.99 0.09 0.05 0.08 0.34 0.31 0.68
5.6: 0.74 0.07 0.03 0.07 0.23 0.23 0.52
5.8: 0.84 0.08 0.03 0.09 0.23 0.33 0.51
6.0: 0.79 0.08 0.03 0.11 0.11 0.35 0.44
6.2: 0.73 0.09 0.04 0.11 0.05 0.34 0.39
6.4: 0.82 0.10 0.05 0.13 0.03 0.42 0.40
6.6: 0.74 0.09 0.04 0.13 0.02 0.34 0.40
6.8: 0.73 0.09 0.04 0.13 0.01 0.38 0.36

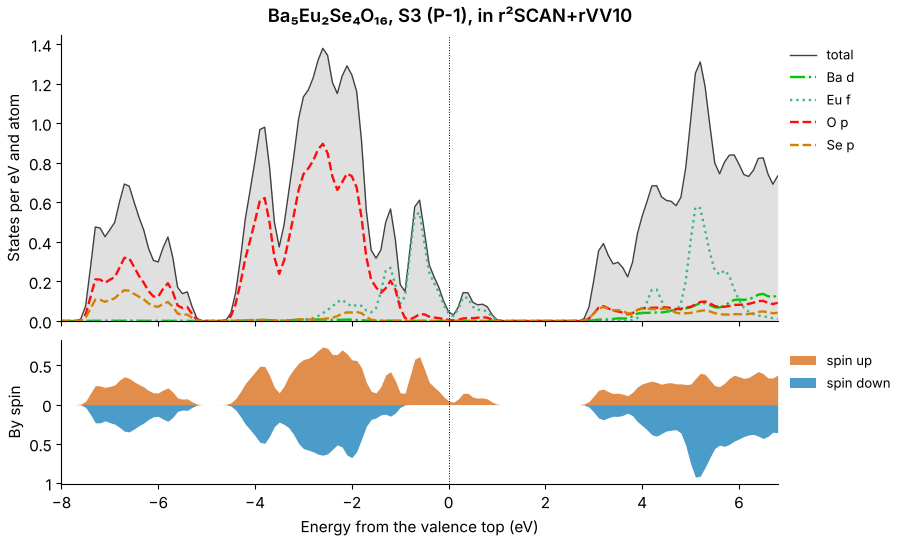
Density of states of S3, smeared by 0.1 eV. The gap on the k-mesh is 0.26 eV. The valence top has most weight on Eu f, and the conduction bottom on Eu f. No bands along a path were calculated for this cell of 54 atoms.

S4, an ordered state, has 54 atoms in the cell that was calculated.
Its relaxation, from the learned potential's structure, with the volume in Å³/atom, the pressure in GPa, the largest force in eV/Å and the energy in meV/atom above the last step's:
17.706 +1.36 0.749 +2.41
17.427 +1.86 0.706 +2.96
17.758 -0.15 0.099 +0.17
17.695 -0.08 0.129 +0.18
17.700 +0.04 0.037 0.00
Relaxed:
Cc; a 8.885, b 23.679, c 9.085, α 90.0, β 90.0, γ 90.0
Ba 4a 0.012 0.162 0.410
Ba 4a 0.039 0.160 0.880
Ba 4a 0.522 0.001 0.381
Ba 4a 0.507 0.170 0.386
Ba 4a 0.506 0.168 0.863
Eu 4a 0.258 0.254 0.627
Eu 4a 0.260 0.249 0.131
Se 4a 0.775 0.084 0.653
Se 4a 0.264 0.081 0.149
Se 4a 0.280 0.079 0.641
Se 4a 0.764 0.090 0.149
O 4a 0.717 0.254 0.874
O 4a 0.294 0.252 0.881
O 4a 0.760 0.348 0.126
O 4a 0.167 0.349 0.612
O 4a 0.235 0.418 0.336
O 4a 0.719 0.152 0.614
O 4a 0.783 0.350 0.586
O 4a 0.267 0.093 0.333
O 4a 0.943 0.115 0.142
O 4a 0.963 0.093 0.649
O 4a 0.441 0.055 0.125
O 4a 0.468 0.074 0.604
O 4a 0.285 0.074 0.828
O 4a 0.732 0.086 0.334
O 4a 0.511 0.260 0.169
O 4a 0.004 0.248 0.088
Ba has 8 to 10 O at 2.67–3.21 Å (uncounted ones from 3.26); Eu has 6 O at 2.21–2.42 Å; Se has 3 O at 1.69–1.73 Å.
By those neighbours, the Ba polyhedra share corners, edges and faces with one another and form a three-dimensional network; the Eu polyhedra share corners with one another and form sheets; no two Se share an anion. All the bonds between cations and anions together form a three-dimensional network.

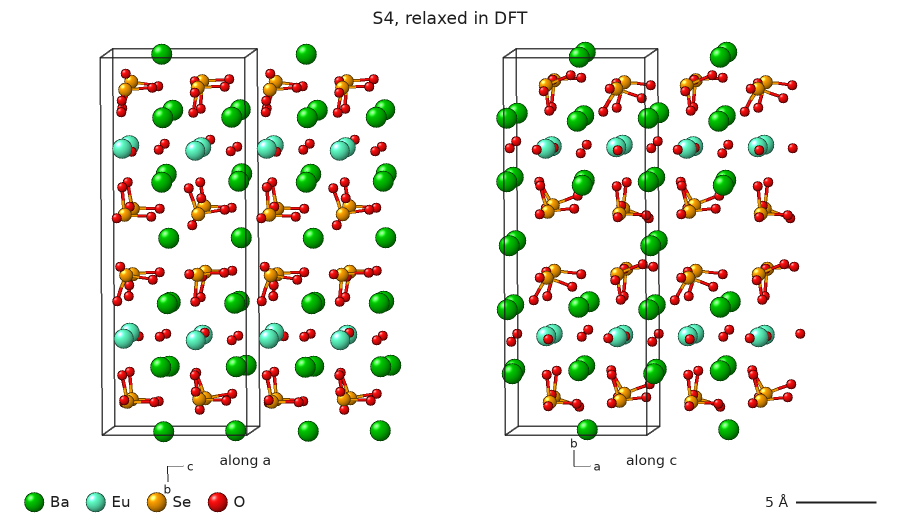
S4, relaxed in DFT, seen along a (left) and along c (right), with its conventional cell outlined. The bonds of Ba and Eu are left out.

Volume 17.70 Å³/atom. Energy +2.8 meV/atom above DFT's lowest, where the learned potential had +3.4 above its own lowest of these.
On the final k-mesh, 2×2×1, the largest force is 0.034 eV/Å.
The gap is 0.44 eV, and the smallest direct one 0.48 eV.
The valence top lies at k = (0.500, 0.000, 0.000) in the calculated cell's axes in the up spin, and is 88% Eu f and 11% O p, 2-fold degenerate or nearly so. Its inverse masses along x, y and z, as a mean over those bands, are 0.20, 0.00 and 0.25 per electron mass.
The conduction bottom lies at k = (0.500, 0.500, 0.000) in the calculated cell's axes in the up spin, and is 91% Eu f and 7% O p. Its inverse masses along x, y and z are -0.89, 0.00 and 0.48 per electron mass.
The net moment's size is 24.00 μB for the 54 atoms, with O -0.12 to 0.00 and Eu 5.79 in the atoms' spheres.
The relaxation and the bands in r²SCAN+rVV10 took 7020 s on 60 CPU cores (AMD EPYC).
The density of states per eV and atom, smeared by 0.1 eV, against the energy in eV from the valence top. An orbital's share counts only what lies in the atoms' spheres. Energies with no states are left out. Columns: total, O p, Se p, Ba d, Eu d, Eu f, up, down.
-7.4: 0.16 0.07 0.04 0.00 0.00 0.00 0.08 0.07
-7.2: 0.39 0.17 0.09 0.00 0.00 0.00 0.20 0.19
-7.0: 0.45 0.20 0.10 0.00 0.00 0.00 0.23 0.22
-6.8: 0.58 0.26 0.13 0.00 0.00 0.00 0.30 0.28
-6.6: 0.84 0.39 0.19 0.00 0.00 0.00 0.41 0.42
-6.4: 0.49 0.22 0.11 0.00 0.00 0.00 0.23 0.26
-6.2: 0.40 0.17 0.10 0.00 0.00 0.00 0.20 0.20
-6.0: 0.29 0.12 0.07 0.00 0.00 0.00 0.15 0.15
-5.8: 0.34 0.15 0.08 0.00 0.00 0.00 0.17 0.17
-5.6: 0.32 0.15 0.07 0.00 0.00 0.00 0.16 0.16
-5.4: 0.17 0.08 0.04 0.00 0.00 0.00 0.08 0.09
-5.2: 0.02 0.01 0.00 0.00 0.00 0.00 0.01 0.01
-4.4: 0.03 0.02 0.00 0.00 0.00 0.00 0.02 0.01
-4.2: 0.46 0.28 0.00 0.00 0.00 0.00 0.24 0.22
-4.0: 0.83 0.51 0.01 0.00 0.00 0.00 0.42 0.41
-3.8: 0.88 0.56 0.01 0.00 0.00 0.00 0.45 0.43
-3.6: 0.67 0.43 0.00 0.00 0.00 0.00 0.31 0.35
-3.4: 0.37 0.23 0.00 0.00 0.01 0.00 0.15 0.21
-3.2: 0.75 0.47 0.01 0.00 0.02 0.00 0.40 0.35
-3.0: 1.10 0.71 0.01 0.01 0.01 0.00 0.56 0.53
-2.8: 1.18 0.78 0.01 0.01 0.01 0.01 0.60 0.59
-2.6: 1.26 0.83 0.01 0.01 0.01 0.03 0.67 0.60
-2.4: 1.16 0.74 0.01 0.01 0.01 0.05 0.61 0.55
-2.2: 1.18 0.68 0.03 0.01 0.01 0.10 0.65 0.52
-2.0: 1.30 0.75 0.05 0.01 0.01 0.09 0.67 0.63
-1.8: 1.24 0.73 0.04 0.01 0.01 0.08 0.59 0.65
-1.6: 0.43 0.25 0.02 0.00 0.00 0.04 0.21 0.23
-1.4: 0.29 0.16 0.00 0.00 0.00 0.06 0.14 0.15
-1.2: 0.52 0.18 0.00 0.00 0.00 0.25 0.39 0.13
-1.0: 0.40 0.15 0.00 0.00 0.00 0.19 0.31 0.09
-0.8: 0.10 0.01 0.00 0.00 0.00 0.08 0.09 0.00
-0.6: 0.51 0.01 0.00 0.00 0.00 0.48 0.51 0.00
-0.4: 0.44 0.03 0.00 0.00 0.00 0.39 0.44 0.00
-0.2: 0.31 0.02 0.00 0.00 0.00 0.27 0.31 0.00
0.0: 0.15 0.01 0.00 0.00 0.00 0.13 0.15 0.00
0.2: 0.01 0.00 0.00 0.00 0.00 0.01 0.01 0.00
0.4: 0.12 0.01 0.00 0.00 0.00 0.10 0.12 0.00
0.6: 0.13 0.02 0.00 0.00 0.00 0.10 0.13 0.00
0.8: 0.11 0.02 0.00 0.00 0.00 0.07 0.11 0.00
1.0: 0.01 0.00 0.00 0.00 0.00 0.01 0.01 0.00
2.8: 0.01 0.00 0.00 0.00 0.00 0.00 0.01 0.00
3.0: 0.12 0.02 0.02 0.00 0.00 0.00 0.06 0.06
3.2: 0.35 0.07 0.06 0.01 0.00 0.00 0.17 0.18
3.4: 0.37 0.07 0.06 0.01 0.00 0.00 0.19 0.18
3.6: 0.26 0.05 0.05 0.01 0.00 0.00 0.13 0.13
3.8: 0.28 0.04 0.05 0.01 0.00 0.00 0.14 0.14
4.0: 0.40 0.06 0.07 0.02 0.01 0.02 0.19 0.20
4.2: 0.56 0.05 0.06 0.03 0.02 0.14 0.23 0.33
4.4: 0.65 0.06 0.06 0.05 0.03 0.13 0.28 0.37
4.6: 0.57 0.07 0.06 0.05 0.03 0.03 0.28 0.29
4.8: 0.72 0.08 0.06 0.07 0.05 0.05 0.36 0.37
5.0: 0.83 0.08 0.05 0.08 0.05 0.18 0.31 0.52
5.2: 1.15 0.07 0.04 0.07 0.04 0.55 0.27 0.88
5.4: 1.10 0.08 0.04 0.09 0.03 0.45 0.32 0.78
5.6: 0.92 0.09 0.04 0.09 0.03 0.26 0.32 0.59
5.8: 0.83 0.07 0.03 0.09 0.03 0.22 0.30 0.53
6.0: 0.87 0.08 0.04 0.11 0.03 0.20 0.33 0.54
6.2: 0.81 0.09 0.04 0.12 0.03 0.10 0.37 0.44
6.4: 0.74 0.09 0.04 0.12 0.03 0.04 0.35 0.39
6.6: 0.75 0.09 0.04 0.13 0.04 0.02 0.40 0.35
6.8: 0.68 0.08 0.04 0.12 0.03 0.01 0.34 0.34

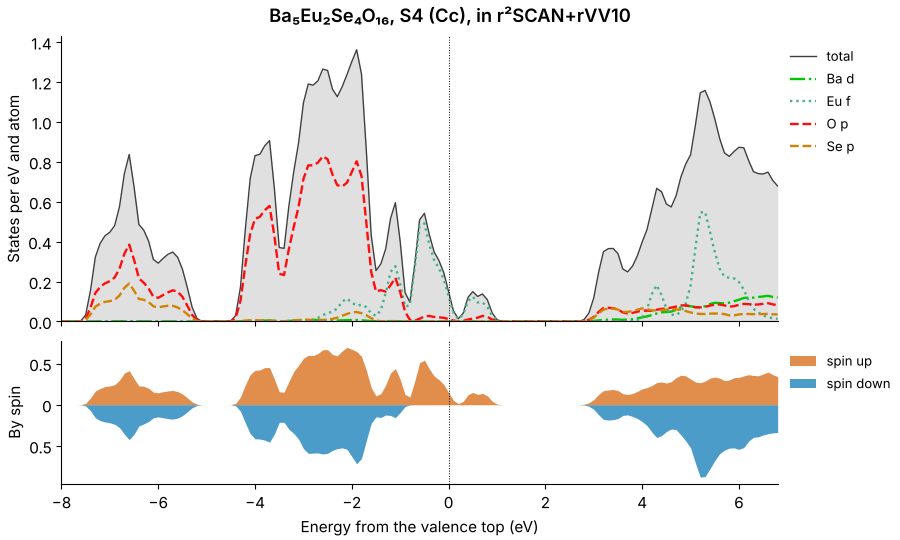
Density of states of S4, smeared by 0.1 eV. The gap on the k-mesh is 0.44 eV. The valence top has most weight on Eu f, and the conduction bottom on Eu f. No bands along a path were calculated for this cell of 54 atoms.

S5, an ordered state, has 54 atoms in the cell that was calculated.
Its relaxation, from the learned potential's structure, with the volume in Å³/atom, the pressure in GPa, the largest force in eV/Å and the energy in meV/atom above the last step's:
17.698 +1.35 0.749 +1.92
17.406 +1.88 0.728 +2.37
17.742 -0.21 0.134 -0.16
17.765 -0.28 0.158 -0.04
17.736 -0.07 0.047 -0.41
17.697 -0.05 0.065 -0.42
17.729 -0.09 0.029 -0.48
17.850 -0.27 0.143 0.00
The relaxation didn't finish. Its last structure:
P1; a 8.884, b 9.093, c 12.580, α 90.0, β 70.4, γ 90.0
Ba 0.825 0.403 0.328
Ba 0.153 0.904 0.679
Ba 0.828 0.887 0.320
Ba 0.126 0.382 0.683
Ba 0.489 0.379 0.007
Ba 0.482 0.879 0.000
Ba 0.315 0.383 0.345
Ba 0.666 0.882 0.662
Ba 0.327 0.872 0.337
Ba 0.665 0.367 0.669
Eu 0.488 0.628 0.507
Eu 0.494 0.130 0.503
Eu 0.989 0.631 0.504
Eu 0.996 0.127 0.499
Se 0.165 0.647 0.162
Se 0.320 0.152 0.834
Se 0.644 0.143 0.167
Se 0.820 0.649 0.842
Se 0.661 0.644 0.170
Se 0.811 0.143 0.846
Se 0.142 0.152 0.175
Se 0.330 0.649 0.823
O 0.030 0.881 0.508
O 0.538 0.382 0.495
O 0.448 0.873 0.513
O 0.957 0.373 0.499
O 0.894 0.123 0.701
O 0.533 0.618 0.307
O 0.482 0.611 0.699
O 0.154 0.108 0.306
O 0.356 0.336 0.840
O 0.100 0.611 0.305
O 0.869 0.592 0.703
O 0.629 0.329 0.185
O 0.940 0.151 0.210
O 0.171 0.639 0.778
O 0.837 0.639 0.193
O 0.144 0.145 0.812
O 0.480 0.114 0.129
O 0.618 0.621 0.891
O 0.366 0.620 0.129
O 0.615 0.110 0.863
O 0.824 0.834 0.823
O 0.632 0.827 0.156
O 0.447 0.115 0.699
O 0.187 0.334 0.170
O 0.805 0.330 0.852
O 0.575 0.087 0.306
O 0.358 0.834 0.828
O 0.163 0.834 0.166
O 0.240 0.170 0.520
O 0.745 0.086 0.496
O 0.755 0.674 0.480
O 0.232 0.583 0.510
Ba has 7 to 10 O at 2.67–3.23 Å (uncounted ones from 3.27); Eu has 6 O at 2.22–2.42 Å; Se has 3 O at 1.69–1.73 Å.
By those neighbours, the Ba polyhedra share corners, edges and faces with one another and form a three-dimensional network; the Eu polyhedra share corners with one another and form sheets; no two Se share an anion. All the bonds between cations and anions together form a three-dimensional network.

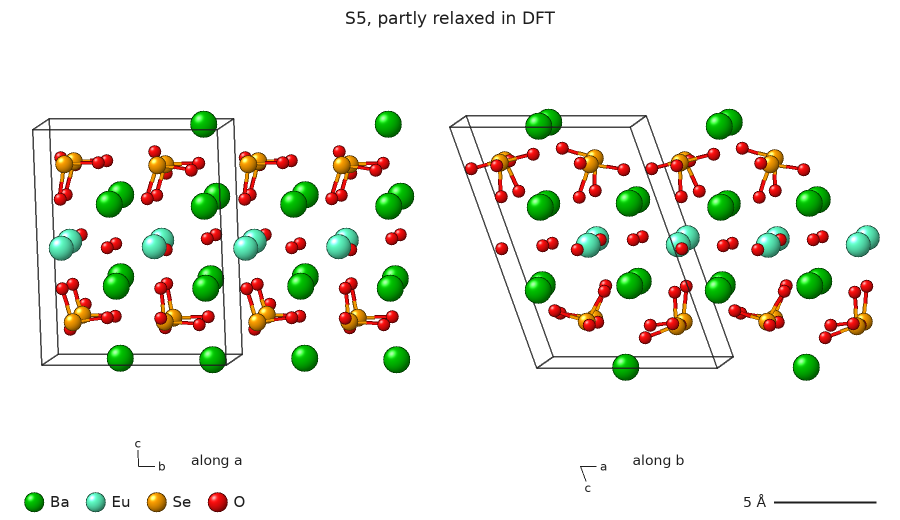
S5, partly relaxed in DFT, seen along a (left) and along b (right), with its conventional cell outlined. The bonds of Ba and Eu are left out.

Volume 17.73 Å³/atom. Energy +2.6 meV/atom above DFT's lowest, where the learned potential had +3.6 above its own lowest of these.
On the final k-mesh, 2×2×1, the largest force is 0.071 eV/Å.
The gap is 0.42 eV, and the smallest direct one 0.45 eV.
The valence top lies at k = (0.000, 0.000, 0.000) in the calculated cell's axes in the up spin, and is 93% Eu f and 6% O p. Its inverse masses along x, y and z are -0.03, 0.04 and 0.01 per electron mass.
The conduction bottom lies at k = (0.500, 0.500, 0.000) in the calculated cell's axes in the up spin, and is 91% Eu f and 7% O p. Its inverse masses along x, y and z are -0.23, 1.08 and 0.00 per electron mass.
The net moment's size is 24.00 μB for the 54 atoms, with O -0.12 to 0.00 and Eu 5.79 in the atoms' spheres.
The relaxation and the bands in r²SCAN+rVV10 took 9484 s on 60 CPU cores (AMD EPYC).
The density of states per eV and atom, smeared by 0.1 eV, against the energy in eV from the valence top. An orbital's share counts only what lies in the atoms' spheres. Energies with no states are left out. Columns: total, O p, Se p, Ba d, Eu f, up, down.
-7.4: 0.12 0.05 0.03 0.00 0.00 0.06 0.05
-7.2: 0.46 0.21 0.11 0.00 0.00 0.24 0.23
-7.0: 0.42 0.19 0.10 0.00 0.00 0.21 0.21
-6.8: 0.52 0.24 0.12 0.00 0.00 0.27 0.25
-6.6: 0.79 0.36 0.18 0.00 0.00 0.39 0.39
-6.4: 0.53 0.24 0.12 0.00 0.00 0.25 0.28
-6.2: 0.42 0.17 0.10 0.00 0.00 0.21 0.21
-6.0: 0.29 0.12 0.07 0.00 0.00 0.14 0.15
-5.8: 0.30 0.13 0.07 0.00 0.00 0.15 0.15
-5.6: 0.40 0.18 0.09 0.00 0.00 0.20 0.20
-5.4: 0.19 0.09 0.04 0.00 0.00 0.09 0.10
-5.2: 0.01 0.01 0.00 0.00 0.00 0.01 0.01
-4.4: 0.03 0.02 0.00 0.00 0.00 0.02 0.01
-4.2: 0.41 0.25 0.00 0.00 0.00 0.21 0.19
-4.0: 0.78 0.48 0.01 0.00 0.00 0.39 0.39
-3.8: 0.94 0.60 0.01 0.00 0.00 0.48 0.47
-3.6: 0.69 0.44 0.00 0.00 0.00 0.33 0.36
-3.4: 0.36 0.23 0.00 0.00 0.00 0.15 0.21
-3.2: 0.71 0.45 0.00 0.00 0.00 0.38 0.33
-3.0: 1.06 0.69 0.01 0.01 0.00 0.55 0.51
-2.8: 1.16 0.77 0.01 0.01 0.01 0.59 0.58
-2.6: 1.29 0.85 0.01 0.01 0.03 0.68 0.61
-2.4: 1.20 0.77 0.01 0.01 0.04 0.61 0.58
-2.2: 1.18 0.68 0.03 0.01 0.11 0.68 0.50
-2.0: 1.31 0.75 0.04 0.01 0.10 0.67 0.64
-1.8: 1.22 0.72 0.05 0.01 0.08 0.57 0.65
-1.6: 0.49 0.28 0.02 0.00 0.05 0.24 0.25
-1.4: 0.26 0.15 0.00 0.00 0.04 0.11 0.15
-1.2: 0.51 0.18 0.00 0.00 0.24 0.38 0.13
-1.0: 0.44 0.16 0.00 0.00 0.20 0.34 0.10
-0.8: 0.10 0.01 0.00 0.00 0.08 0.09 0.00
-0.6: 0.47 0.01 0.00 0.00 0.44 0.47 0.00
-0.4: 0.43 0.03 0.00 0.00 0.39 0.43 0.00
-0.2: 0.33 0.02 0.00 0.00 0.29 0.33 0.00
0.0: 0.18 0.01 0.00 0.00 0.15 0.18 0.00
0.2: 0.02 0.00 0.00 0.00 0.01 0.02 0.00
0.4: 0.10 0.01 0.00 0.00 0.09 0.10 0.00
0.6: 0.12 0.02 0.00 0.00 0.10 0.12 0.00
0.8: 0.12 0.03 0.00 0.00 0.08 0.12 0.00
1.0: 0.02 0.00 0.00 0.00 0.01 0.02 0.00
2.8: 0.02 0.00 0.00 0.00 0.00 0.01 0.01
3.0: 0.17 0.03 0.03 0.00 0.00 0.09 0.08
3.2: 0.28 0.06 0.05 0.01 0.00 0.14 0.15
3.4: 0.31 0.06 0.06 0.01 0.00 0.16 0.15
3.6: 0.27 0.05 0.05 0.01 0.00 0.14 0.14
3.8: 0.26 0.04 0.05 0.01 0.00 0.13 0.13
4.0: 0.34 0.05 0.06 0.02 0.02 0.17 0.17
4.2: 0.58 0.06 0.06 0.04 0.13 0.24 0.34
4.4: 0.66 0.07 0.06 0.05 0.14 0.28 0.38
4.6: 0.65 0.07 0.07 0.06 0.04 0.32 0.33
4.8: 0.68 0.07 0.05 0.07 0.05 0.32 0.36
5.0: 0.81 0.08 0.05 0.07 0.16 0.30 0.51
5.2: 1.21 0.08 0.05 0.08 0.53 0.32 0.89
5.4: 1.09 0.08 0.04 0.09 0.46 0.32 0.78
5.6: 0.93 0.08 0.03 0.10 0.27 0.34 0.59
5.8: 0.87 0.08 0.04 0.10 0.21 0.32 0.55
6.0: 0.84 0.08 0.03 0.10 0.20 0.31 0.53
6.2: 0.83 0.09 0.04 0.12 0.12 0.37 0.46
6.4: 0.71 0.08 0.04 0.11 0.05 0.34 0.37
6.6: 0.76 0.09 0.04 0.13 0.03 0.38 0.38
6.8: 0.71 0.09 0.04 0.13 0.02 0.34 0.36

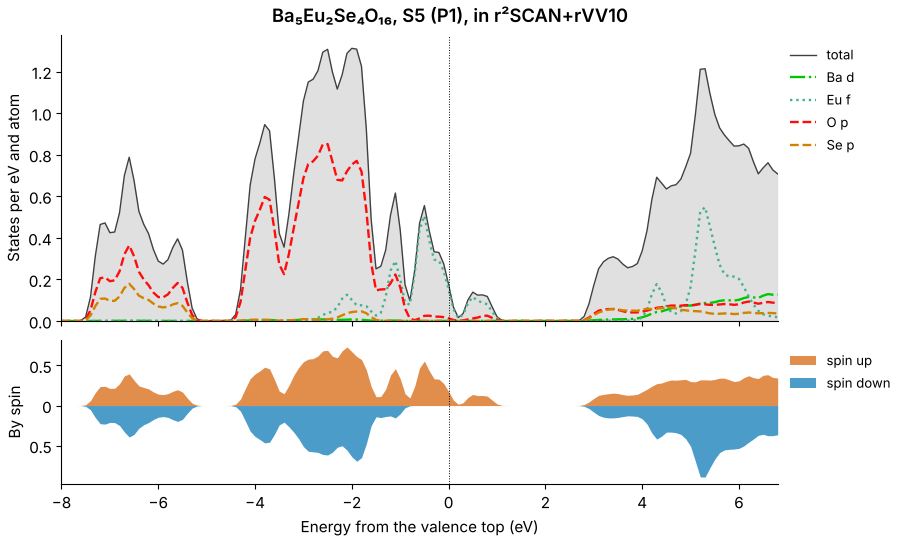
Density of states of S5, smeared by 0.1 eV. The gap on the k-mesh is 0.42 eV. The valence top has most weight on Eu f, and the conduction bottom on Eu f. No bands along a path were calculated for this cell of 54 atoms.

S6, an ordered state, has 54 atoms in the cell that was calculated.
Its relaxation, from the learned potential's structure, with the volume in Å³/atom, the pressure in GPa, the largest force in eV/Å and the energy in meV/atom above the last step's:
17.444 +1.36 0.740 +1.78
17.761 +0.55 0.756 +2.57
17.422 +0.15 0.073 +0.11
17.532 -0.20 0.224 +0.78
17.480 +0.11 0.037 0.00
Relaxed:
P2; a 8.901, b 9.086, c 11.684, α 90.0, β 92.6, γ 90.0
Ba 2e 0.494 0.001 0.676
Ba 2e 0.481 0.504 0.673
Ba 1a 0.000 0.479 0.000
Ba 1a 0.000 0.981 0.000
Ba 2e 0.009 0.012 0.668
Ba 2e 0.009 0.522 0.669
Eu 2e 0.750 0.256 0.503
Eu 2e 0.749 0.757 0.503
Se 2e 0.259 0.261 0.846
Se 2e 0.247 0.239 0.172
Se 2e 0.749 0.737 0.832
Se 2e 0.743 0.763 0.151
O 2e 0.216 0.506 0.508
O 2e 0.711 0.006 0.507
O 2e 0.745 0.218 0.299
O 2e 0.832 0.278 0.700
O 2e 0.178 0.770 0.299
O 2e 0.254 0.735 0.702
O 2e 0.564 0.752 0.795
O 2e 0.569 0.252 0.787
O 2e 0.074 0.723 0.876
O 2e 0.078 0.225 0.880
O 2e 0.753 0.949 0.152
O 2e 0.782 0.053 0.831
O 2e 0.753 0.448 0.166
O 2e 0.776 0.552 0.839
O 1b 0.000 0.796 0.500
O 1d 0.500 0.715 0.500
O 1d 0.500 0.301 0.500
O 1b 0.000 0.207 0.500
Ba has 7 to 9 O at 2.64–3.22 Å (uncounted ones from 3.18); Eu has 6 O at 2.25–2.41 Å; Se has 3 O at 1.69–1.73 Å.
By those neighbours, the Ba polyhedra share corners, edges and faces with one another and form a three-dimensional network; the Eu polyhedra share corners with one another and form sheets; no two Se share an anion. All the bonds between cations and anions together form a three-dimensional network.

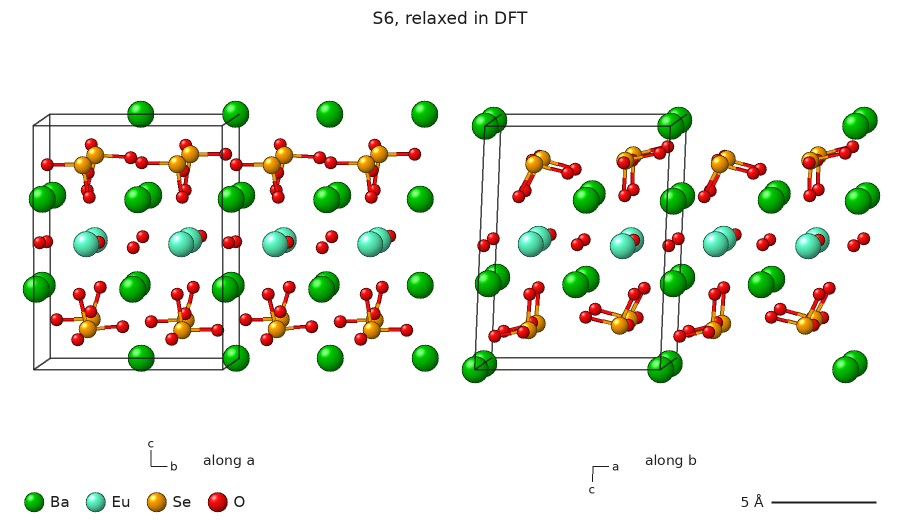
S6, relaxed in DFT, seen along a (left) and along b (right), with its conventional cell outlined. The bonds of Ba and Eu are left out.

Volume 17.48 Å³/atom. Energy +3.1 meV/atom above DFT's lowest, where the learned potential had +3.7 above its own lowest of these.
On the final k-mesh, 3×3×2, the largest force is 0.043 eV/Å.
It is a metal, with 0.076 states per eV and atom at the Fermi level (0.076 up and 0.000 down), whose weight in the atoms' spheres is 86% Eu f and 12% O p.
The net moment's size is 24.00 μB for the 54 atoms, with O -0.11 to 0.00 and Eu 5.77 in the atoms' spheres.
The relaxation and the bands in r²SCAN+rVV10 took 9854 s on 60 CPU cores (AMD EPYC).
The density of states per eV and atom, smeared by 0.1 eV, against the energy in eV from the Fermi level. An orbital's share counts only what lies in the atoms' spheres. Energies with no states are left out. Columns: total, O p, Se p, Ba d, Eu f, up, down.
-7.6: 0.07 0.03 0.02 0.00 0.00 0.04 0.03
-7.4: 0.39 0.17 0.09 0.00 0.00 0.20 0.19
-7.2: 0.60 0.27 0.14 0.00 0.00 0.31 0.30
-7.0: 0.60 0.27 0.14 0.00 0.00 0.30 0.29
-6.8: 0.65 0.28 0.15 0.00 0.00 0.32 0.32
-6.6: 0.44 0.20 0.10 0.00 0.00 0.21 0.23
-6.4: 0.36 0.16 0.08 0.00 0.00 0.17 0.19
-6.2: 0.39 0.17 0.09 0.00 0.00 0.19 0.20
-6.0: 0.43 0.19 0.10 0.00 0.00 0.21 0.21
-5.8: 0.36 0.16 0.08 0.00 0.00 0.18 0.18
-5.6: 0.12 0.06 0.03 0.00 0.00 0.06 0.06
-5.4: 0.05 0.02 0.01 0.00 0.00 0.02 0.03
-4.6: 0.04 0.03 0.00 0.00 0.00 0.02 0.02
-4.4: 0.34 0.21 0.00 0.00 0.00 0.18 0.17
-4.2: 0.65 0.40 0.01 0.00 0.00 0.33 0.31
-4.0: 1.01 0.64 0.01 0.01 0.00 0.52 0.50
-3.8: 0.80 0.51 0.00 0.00 0.00 0.38 0.42
-3.6: 0.29 0.18 0.00 0.00 0.00 0.12 0.16
-3.4: 0.57 0.36 0.00 0.00 0.00 0.31 0.26
-3.2: 1.14 0.73 0.01 0.01 0.01 0.58 0.56
-3.0: 1.45 0.94 0.01 0.01 0.02 0.74 0.71
-2.8: 1.28 0.85 0.01 0.01 0.02 0.65 0.64
-2.6: 1.02 0.66 0.01 0.01 0.04 0.53 0.49
-2.4: 1.02 0.57 0.03 0.01 0.11 0.64 0.39
-2.2: 1.36 0.78 0.05 0.01 0.11 0.74 0.63
-2.0: 1.22 0.72 0.05 0.01 0.07 0.56 0.66
-1.8: 0.70 0.42 0.02 0.00 0.06 0.29 0.41
-1.6: 0.29 0.14 0.00 0.00 0.09 0.15 0.14
-1.4: 0.44 0.14 0.00 0.00 0.23 0.32 0.11
-1.2: 0.43 0.14 0.00 0.00 0.22 0.34 0.09
-1.0: 0.43 0.04 0.00 0.00 0.36 0.42 0.00
-0.8: 0.56 0.03 0.00 0.00 0.50 0.56 0.00
-0.6: 0.27 0.02 0.00 0.00 0.23 0.27 0.00
-0.4: 0.14 0.02 0.00 0.00 0.11 0.14 0.00
-0.2: 0.06 0.01 0.00 0.00 0.04 0.06 0.00
0.0: 0.07 0.01 0.00 0.00 0.06 0.07 0.00
0.2: 0.11 0.01 0.00 0.00 0.09 0.11 0.00
0.4: 0.13 0.02 0.00 0.00 0.10 0.13 0.00
0.6: 0.06 0.01 0.00 0.00 0.04 0.06 0.00
0.8: 0.02 0.01 0.00 0.00 0.01 0.02 0.00
2.8: 0.06 0.01 0.01 0.00 0.00 0.04 0.03
3.0: 0.29 0.05 0.05 0.01 0.00 0.15 0.14
3.2: 0.36 0.07 0.07 0.01 0.00 0.17 0.19
3.4: 0.30 0.05 0.06 0.01 0.00 0.15 0.15
3.6: 0.30 0.05 0.05 0.01 0.00 0.16 0.14
3.8: 0.36 0.05 0.05 0.02 0.01 0.19 0.17
4.0: 0.56 0.06 0.06 0.04 0.08 0.26 0.30
4.2: 0.75 0.07 0.06 0.06 0.16 0.31 0.43
4.4: 0.72 0.08 0.07 0.06 0.08 0.33 0.38
4.6: 0.61 0.06 0.04 0.06 0.07 0.25 0.36
4.8: 0.88 0.06 0.04 0.07 0.29 0.25 0.63
5.0: 1.21 0.08 0.04 0.07 0.59 0.30 0.91
5.2: 1.11 0.08 0.04 0.07 0.52 0.30 0.81
5.4: 0.97 0.09 0.04 0.09 0.32 0.34 0.63
5.6: 0.78 0.08 0.04 0.09 0.15 0.33 0.45
5.8: 0.73 0.08 0.03 0.10 0.06 0.34 0.38
6.0: 0.76 0.09 0.04 0.12 0.04 0.36 0.41
6.2: 0.72 0.09 0.04 0.12 0.03 0.33 0.39
6.4: 0.74 0.09 0.04 0.12 0.02 0.37 0.36
6.6: 0.73 0.09 0.04 0.13 0.01 0.36 0.38

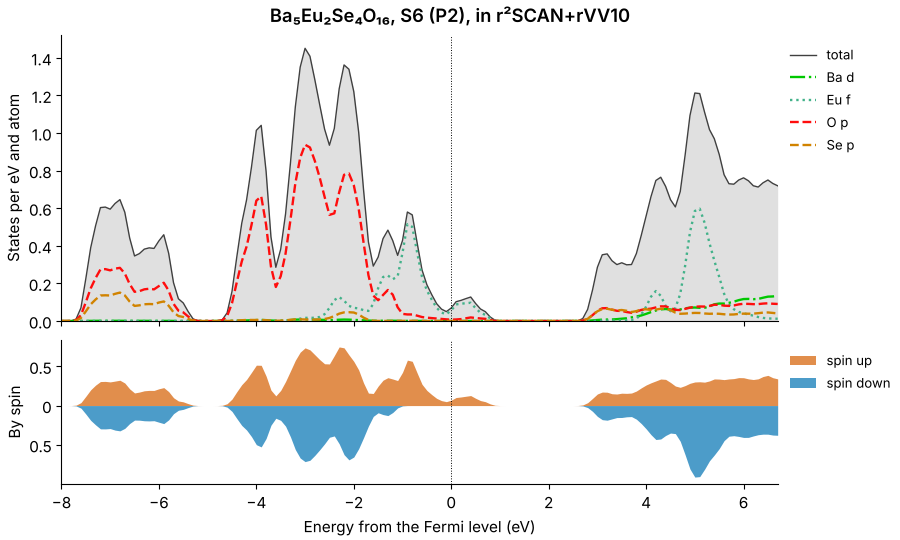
Density of states of S6, smeared by 0.1 eV. It is a metal. No bands along a path were calculated for this cell of 54 atoms.

S7, an ordered state, has 54 atoms in the cell that was calculated.
Its relaxation, from the learned potential's structure, with the volume in Å³/atom, the pressure in GPa, the largest force in eV/Å and the energy in meV/atom above the last step's:
17.594 +1.34 0.741 +2.59
17.277 +2.04 0.713 +3.47
17.665 -0.16 0.122 +0.61
17.665 -0.13 0.245 +0.57
17.314 +0.69 0.241 +1.57
17.618 +0.02 0.127 +0.06
17.587 +0.05 0.117 +0.12
17.608 -0.01 0.060 -0.06
17.626 -0.03 0.146 0.00
The relaxation didn't finish. Its last structure:
P1; a 8.882, b 9.085, c 12.484, α 91.2, β 109.2, γ 90.1
Ba 0.832 0.599 0.677
Ba 0.157 0.109 0.326
Ba 0.845 0.101 0.686
Ba 0.140 0.605 0.319
Ba 0.495 0.622 0.001
Ba 0.489 0.121 0.005
Ba 0.320 0.609 0.660
Ba 0.676 0.096 0.342
Ba 0.335 0.109 0.669
Ba 0.674 0.597 0.333
Eu 0.498 0.356 0.499
Eu 0.502 0.855 0.499
Eu 0.999 0.358 0.503
Eu 0.004 0.860 0.502
Se 0.170 0.350 0.845
Se 0.337 0.870 0.175
Se 0.645 0.855 0.838
Se 0.825 0.340 0.156
Se 0.665 0.352 0.833
Se 0.827 0.846 0.157
Se 0.145 0.845 0.835
Se 0.336 0.370 0.172
O 0.039 0.115 0.500
O 0.550 0.610 0.510
O 0.450 0.101 0.488
O 0.964 0.607 0.503
O 0.897 0.881 0.302
O 0.530 0.373 0.697
O 0.480 0.343 0.303
O 0.142 0.885 0.699
O 0.478 0.833 0.303
O 0.107 0.383 0.701
O 0.892 0.384 0.300
O 0.630 0.668 0.824
O 0.947 0.843 0.811
O 0.169 0.352 0.207
O 0.837 0.360 0.803
O 0.169 0.855 0.209
O 0.469 0.891 0.861
O 0.627 0.384 0.120
O 0.371 0.378 0.879
O 0.628 0.878 0.125
O 0.812 0.155 0.165
O 0.639 0.169 0.847
O 0.364 0.056 0.176
O 0.193 0.663 0.837
O 0.824 0.659 0.159
O 0.594 0.902 0.698
O 0.355 0.556 0.165
O 0.168 0.162 0.839
O 0.246 0.813 0.493
O 0.764 0.901 0.513
O 0.753 0.315 0.518
O 0.246 0.399 0.485
Ba has 7 to 10 O at 2.68–3.31 Å (uncounted ones from 3.25); Eu has 6 O at 2.21–2.40 Å; Se has 3 O at 1.68–1.73 Å.
By those neighbours, the Ba polyhedra share corners, edges and faces with one another and form a three-dimensional network; the Eu polyhedra share corners with one another and form sheets; no two Se share an anion. All the bonds between cations and anions together form a three-dimensional network.

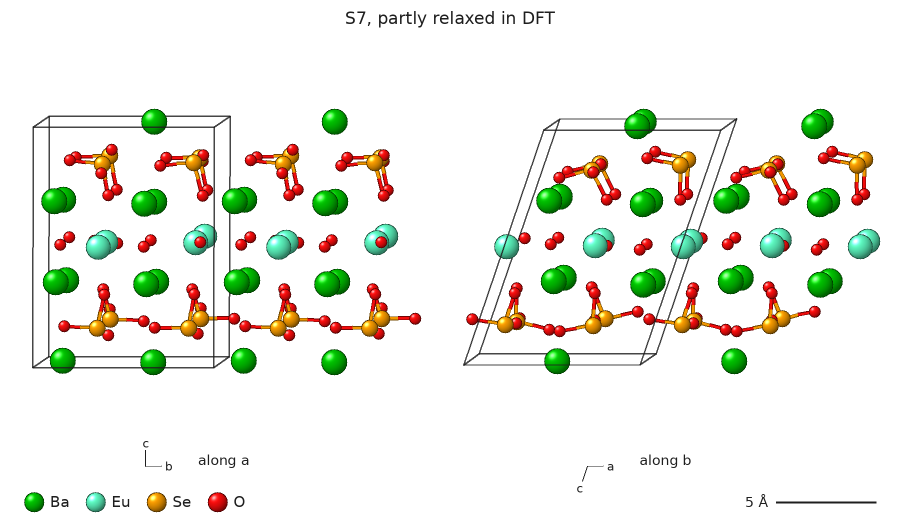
S7, partly relaxed in DFT, seen along a (left) and along b (right), with its conventional cell outlined. The bonds of Ba and Eu are left out.

Volume 17.61 Å³/atom. Energy +3.0 meV/atom above DFT's lowest, where the learned potential had +3.8 above its own lowest of these.
On the final k-mesh, 3×3×2, the largest force is 0.059 eV/Å.
The gap is 0.45 eV, and the smallest direct one 0.47 eV.
The valence top lies at k = (0.333, 0.000, 0.000) in the calculated cell's axes in the up spin, and is 92% Eu f and 7% O p. Its inverse masses along x, y and z are 0.02, 0.05 and 0.01 per electron mass.
The conduction bottom lies at k = (0.333, 0.333, 0.500) in the calculated cell's axes in the up spin, and is 88% Eu f and 10% O p. Its inverse masses along x, y and z are 0.12, 0.78 and 0.00 per electron mass.
The net moment's size is 24.00 μB for the 54 atoms, with O -0.12 to 0.00 and Eu 5.79 in the atoms' spheres.
The relaxation and the bands in r²SCAN+rVV10 took 24488 s on 60 CPU cores (AMD EPYC), not counting earlier runs of it.
The density of states per eV and atom, smeared by 0.1 eV, against the energy in eV from the valence top. An orbital's share counts only what lies in the atoms' spheres. Energies with no states are left out. Columns: total, O p, Se p, Ba d, Eu f, up, down.
-7.4: 0.16 0.07 0.04 0.00 0.00 0.09 0.08
-7.2: 0.49 0.22 0.11 0.00 0.00 0.25 0.24
-7.0: 0.59 0.27 0.13 0.00 0.00 0.30 0.29
-6.8: 0.59 0.26 0.14 0.00 0.00 0.29 0.29
-6.6: 0.58 0.25 0.14 0.00 0.00 0.30 0.28
-6.4: 0.41 0.18 0.10 0.00 0.00 0.19 0.22
-6.2: 0.36 0.16 0.08 0.00 0.00 0.18 0.18
-6.0: 0.38 0.17 0.09 0.00 0.00 0.19 0.19
-5.8: 0.40 0.18 0.09 0.00 0.00 0.20 0.20
-5.6: 0.34 0.15 0.08 0.00 0.00 0.17 0.17
-5.4: 0.13 0.06 0.03 0.00 0.00 0.06 0.07
-5.2: 0.01 0.00 0.00 0.00 0.00 0.00 0.00
-4.4: 0.08 0.05 0.00 0.00 0.00 0.04 0.04
-4.2: 0.49 0.30 0.00 0.00 0.00 0.25 0.24
-4.0: 0.77 0.48 0.01 0.00 0.00 0.39 0.38
-3.8: 0.95 0.60 0.01 0.01 0.00 0.48 0.47
-3.6: 0.64 0.41 0.00 0.00 0.00 0.30 0.34
-3.4: 0.33 0.21 0.00 0.00 0.00 0.15 0.18
-3.2: 0.69 0.44 0.01 0.00 0.00 0.37 0.32
-3.0: 1.24 0.80 0.01 0.01 0.01 0.62 0.62
-2.8: 1.40 0.91 0.01 0.01 0.02 0.71 0.69
-2.6: 1.23 0.82 0.01 0.01 0.02 0.63 0.60
-2.4: 0.94 0.60 0.01 0.01 0.03 0.49 0.45
-2.2: 1.07 0.59 0.03 0.01 0.11 0.65 0.41
-2.0: 1.41 0.81 0.04 0.01 0.12 0.76 0.66
-1.8: 1.19 0.71 0.04 0.01 0.07 0.54 0.65
-1.6: 0.52 0.31 0.01 0.00 0.04 0.19 0.32
-1.4: 0.20 0.11 0.00 0.00 0.04 0.10 0.11
-1.2: 0.53 0.18 0.00 0.00 0.26 0.40 0.13
-1.0: 0.37 0.12 0.00 0.00 0.19 0.31 0.06
-0.8: 0.09 0.01 0.00 0.00 0.08 0.09 0.00
-0.6: 0.49 0.01 0.00 0.00 0.46 0.49 0.00
-0.4: 0.43 0.03 0.00 0.00 0.38 0.43 0.00
-0.2: 0.32 0.02 0.00 0.00 0.28 0.32 0.00
0.0: 0.18 0.01 0.00 0.00 0.16 0.18 0.00
0.2: 0.01 0.00 0.00 0.00 0.01 0.01 0.00
0.4: 0.09 0.01 0.00 0.00 0.07 0.09 0.00
0.6: 0.18 0.02 0.00 0.00 0.14 0.18 0.00
0.8: 0.08 0.02 0.00 0.00 0.06 0.08 0.00
1.0: 0.02 0.00 0.00 0.00 0.01 0.02 0.00
2.8: 0.03 0.01 0.01 0.00 0.00 0.02 0.01
3.0: 0.21 0.04 0.04 0.01 0.00 0.11 0.10
3.2: 0.25 0.05 0.04 0.01 0.00 0.12 0.13
3.4: 0.31 0.06 0.06 0.01 0.00 0.16 0.16
3.6: 0.23 0.04 0.04 0.01 0.00 0.12 0.12
3.8: 0.34 0.05 0.07 0.02 0.00 0.17 0.17
4.0: 0.39 0.05 0.06 0.02 0.02 0.20 0.19
4.2: 0.56 0.06 0.06 0.04 0.11 0.24 0.32
4.4: 0.67 0.06 0.05 0.05 0.15 0.29 0.38
4.6: 0.65 0.07 0.06 0.07 0.04 0.33 0.32
4.8: 0.67 0.07 0.05 0.07 0.05 0.28 0.39
5.0: 0.79 0.07 0.05 0.07 0.17 0.28 0.51
5.2: 1.18 0.08 0.04 0.08 0.53 0.32 0.86
5.4: 1.10 0.08 0.04 0.09 0.45 0.33 0.77
5.6: 0.93 0.08 0.04 0.10 0.27 0.34 0.59
5.8: 0.88 0.08 0.04 0.10 0.22 0.32 0.56
6.0: 0.89 0.09 0.04 0.10 0.22 0.34 0.55
6.2: 0.81 0.09 0.04 0.11 0.11 0.35 0.46
6.4: 0.74 0.09 0.04 0.12 0.05 0.35 0.38
6.6: 0.72 0.09 0.04 0.12 0.03 0.34 0.38
6.8: 0.74 0.09 0.04 0.13 0.02 0.37 0.37

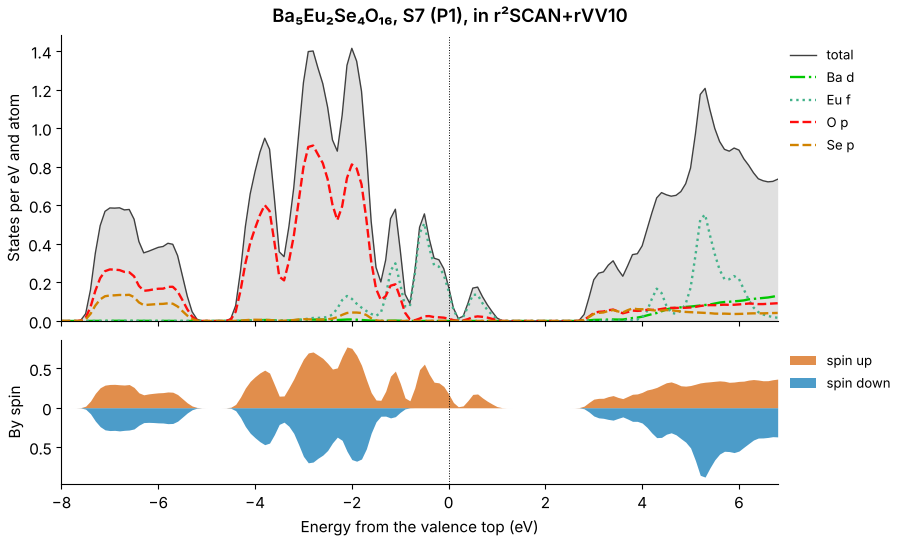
Density of states of S7, smeared by 0.1 eV. The gap on the k-mesh is 0.45 eV. The valence top has most weight on Eu f, and the conduction bottom on Eu f. No bands along a path were calculated for this cell of 54 atoms.

S8, an ordered state, has 54 atoms in the cell that was calculated.
Its relaxation, from the learned potential's structure, with the volume in Å³/atom, the pressure in GPa, the largest force in eV/Å and the energy in meV/atom above the last step's:
17.557 +1.38 0.747 +2.26
17.881 +0.62 0.776 +2.79
17.676 -0.14 0.136 +0.15
17.673 -0.25 0.209 +0.12
17.650 +0.02 0.057 -0.29
17.655 -0.01 0.058 -0.31
17.652 -0.02 0.045 -0.35
17.656 -0.07 0.135 0.00
The relaxation didn't finish. Its last structure:
P1; a 8.904, b 9.085, c 11.797, α 88.6, β 87.7, γ 89.8
Ba 0.487 0.976 0.327
Ba 0.498 0.003 0.674
Ba 0.467 0.493 0.329
Ba 0.510 0.490 0.674
Ba 0.997 0.510 0.996
Ba 0.993 0.009 0.999
Ba 0.000 0.998 0.334
Ba 0.980 0.985 0.669
Ba 0.000 0.505 0.332
Ba 0.983 0.470 0.668
Eu 0.741 0.747 0.500
Eu 0.740 0.246 0.495
Eu 0.239 0.743 0.507
Eu 0.241 0.240 0.502
Se 0.244 0.736 0.156
Se 0.238 0.754 0.825
Se 0.740 0.234 0.178
Se 0.737 0.231 0.847
Se 0.740 0.732 0.171
Se 0.732 0.732 0.844
Se 0.247 0.233 0.157
Se 0.245 0.255 0.831
O 0.204 0.489 0.495
O 0.699 0.995 0.493
O 0.778 0.501 0.509
O 0.282 0.995 0.504
O 0.737 0.783 0.701
O 0.807 0.763 0.303
O 0.175 0.222 0.700
O 0.229 0.271 0.300
O 0.149 0.719 0.702
O 0.239 0.765 0.301
O 0.737 0.261 0.701
O 0.827 0.269 0.302
O 0.559 0.239 0.226
O 0.431 0.240 0.799
O 0.553 0.736 0.203
O 0.418 0.743 0.776
O 0.068 0.267 0.115
O 0.921 0.270 0.873
O 0.061 0.769 0.125
O 0.910 0.769 0.883
O 0.748 0.044 0.849
O 0.776 0.050 0.171
O 0.210 0.940 0.831
O 0.242 0.047 0.166
O 0.745 0.546 0.831
O 0.777 0.548 0.162
O 0.219 0.441 0.833
O 0.240 0.549 0.160
O 0.985 0.204 0.507
O 0.493 0.285 0.508
O 0.487 0.704 0.493
O 0.995 0.789 0.498
Ba has 7 to 9 O at 2.67–3.26 Å (uncounted ones from 3.21); Eu has 6 O at 2.22–2.43 Å; Se has 3 O at 1.69–1.73 Å.
By those neighbours, the Ba polyhedra share corners, edges and faces with one another and form a three-dimensional network; the Eu polyhedra share corners with one another and form sheets; no two Se share an anion. All the bonds between cations and anions together form a three-dimensional network.

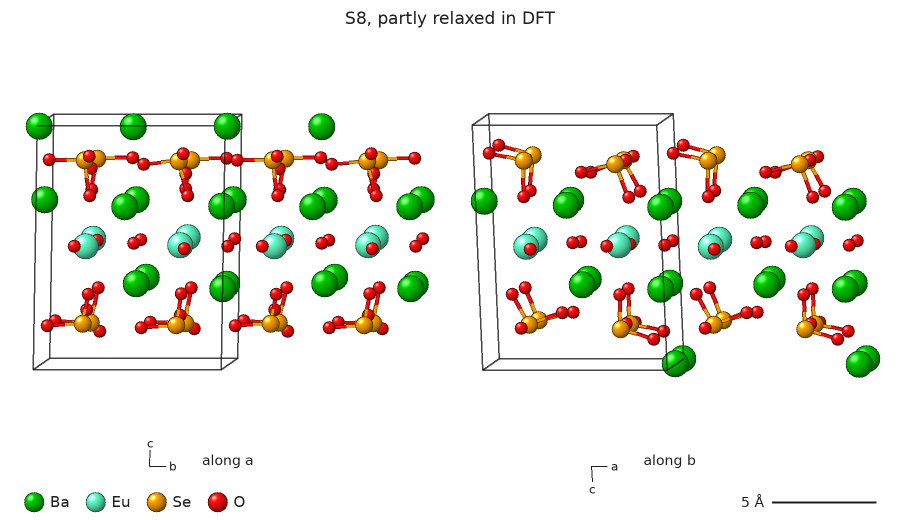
S8, partly relaxed in DFT, seen along a (left) and along b (right), with its conventional cell outlined. The bonds of Ba and Eu are left out.

Volume 17.65 Å³/atom. Energy +4.0 meV/atom above DFT's lowest, where the learned potential had +3.8 above its own lowest of these.
On the final k-mesh, 2×2×1, the largest force is 0.075 eV/Å.
The gap is 0.39 eV, and the smallest direct one 0.47 eV.
The valence top lies at k = (0.000, 0.000, 0.000) in the calculated cell's axes in the up spin, and is 92% Eu f and 8% O p. Its inverse masses along x, y and z are 0.03, 0.13 and -0.01 per electron mass.
The conduction bottom lies at k = (0.500, 0.500, 0.000) in the calculated cell's axes in the up spin, and is 92% Eu f and 7% O p. Its inverse masses along x, y and z are -0.17, 1.02 and 0.00 per electron mass.
The net moment's size is 24.00 μB for the 54 atoms, with O -0.12 to 0.00 and Eu 5.79 to 5.80 in the atoms' spheres.
The relaxation and the bands in r²SCAN+rVV10 took 11784 s on 60 CPU cores (AMD EPYC).
The density of states per eV and atom, smeared by 0.1 eV, against the energy in eV from the valence top. An orbital's share counts only what lies in the atoms' spheres. Energies with no states are left out. Columns: total, O p, Se p, Ba d, Eu f, up, down.
-7.4: 0.09 0.04 0.02 0.00 0.00 0.05 0.04
-7.2: 0.45 0.20 0.10 0.00 0.00 0.23 0.22
-7.0: 0.46 0.21 0.11 0.00 0.00 0.24 0.23
-6.8: 0.52 0.23 0.12 0.00 0.00 0.26 0.26
-6.6: 0.69 0.32 0.15 0.00 0.00 0.35 0.34
-6.4: 0.59 0.27 0.13 0.00 0.00 0.28 0.31
-6.2: 0.46 0.19 0.11 0.00 0.00 0.22 0.23
-6.0: 0.29 0.12 0.07 0.00 0.00 0.14 0.15
-5.8: 0.38 0.17 0.09 0.00 0.00 0.19 0.19
-5.6: 0.32 0.14 0.07 0.00 0.00 0.16 0.16
-5.4: 0.15 0.07 0.03 0.00 0.00 0.07 0.07
-5.2: 0.05 0.03 0.01 0.00 0.00 0.03 0.03
-4.4: 0.04 0.02 0.00 0.00 0.00 0.02 0.02
-4.2: 0.34 0.21 0.00 0.00 0.00 0.18 0.16
-4.0: 0.74 0.46 0.01 0.00 0.00 0.38 0.36
-3.8: 0.99 0.62 0.01 0.01 0.00 0.50 0.49
-3.6: 0.73 0.47 0.00 0.00 0.00 0.34 0.39
-3.4: 0.33 0.21 0.00 0.00 0.00 0.13 0.20
-3.2: 0.72 0.45 0.00 0.00 0.00 0.40 0.32
-3.0: 0.98 0.63 0.01 0.01 0.00 0.50 0.47
-2.8: 1.24 0.81 0.01 0.01 0.01 0.62 0.61
-2.6: 1.35 0.88 0.01 0.01 0.03 0.71 0.64
-2.4: 1.26 0.80 0.01 0.01 0.05 0.66 0.61
-2.2: 1.18 0.68 0.03 0.01 0.11 0.67 0.51
-2.0: 1.28 0.74 0.05 0.01 0.08 0.63 0.65
-1.8: 1.15 0.67 0.04 0.01 0.08 0.56 0.59
-1.6: 0.52 0.30 0.02 0.00 0.05 0.26 0.26
-1.4: 0.30 0.17 0.00 0.00 0.05 0.13 0.17
-1.2: 0.53 0.19 0.00 0.00 0.26 0.41 0.13
-1.0: 0.38 0.14 0.00 0.00 0.17 0.29 0.09
-0.8: 0.11 0.01 0.00 0.00 0.09 0.11 0.00
-0.6: 0.50 0.01 0.00 0.00 0.47 0.50 0.00
-0.4: 0.43 0.03 0.00 0.00 0.38 0.43 0.00
-0.2: 0.31 0.02 0.00 0.00 0.28 0.31 0.00
0.0: 0.15 0.01 0.00 0.00 0.13 0.15 0.00
0.2: 0.02 0.00 0.00 0.00 0.02 0.02 0.00
0.4: 0.12 0.01 0.00 0.00 0.10 0.12 0.00
0.6: 0.12 0.02 0.00 0.00 0.09 0.12 0.00
0.8: 0.10 0.02 0.00 0.00 0.07 0.10 0.00
1.0: 0.02 0.01 0.00 0.00 0.02 0.02 0.00
3.0: 0.11 0.02 0.02 0.00 0.00 0.06 0.05
3.2: 0.36 0.07 0.06 0.01 0.00 0.18 0.18
3.4: 0.31 0.06 0.06 0.01 0.00 0.15 0.16
3.6: 0.28 0.05 0.05 0.01 0.00 0.13 0.14
3.8: 0.24 0.04 0.04 0.01 0.00 0.13 0.12
4.0: 0.40 0.05 0.05 0.03 0.02 0.21 0.19
4.2: 0.66 0.07 0.06 0.04 0.14 0.28 0.38
4.4: 0.69 0.07 0.06 0.05 0.13 0.31 0.38
4.6: 0.62 0.07 0.06 0.06 0.04 0.29 0.33
4.8: 0.58 0.06 0.04 0.06 0.05 0.26 0.33
5.0: 0.75 0.07 0.04 0.06 0.18 0.26 0.48
5.2: 1.26 0.09 0.05 0.08 0.58 0.33 0.93
5.4: 1.08 0.09 0.05 0.08 0.43 0.32 0.76
5.6: 0.84 0.08 0.04 0.08 0.24 0.29 0.56
5.8: 0.82 0.08 0.04 0.09 0.21 0.32 0.50
6.0: 0.90 0.08 0.04 0.11 0.21 0.37 0.53
6.2: 0.79 0.09 0.04 0.11 0.10 0.34 0.45
6.4: 0.78 0.09 0.04 0.12 0.05 0.37 0.41
6.6: 0.77 0.09 0.04 0.13 0.02 0.40 0.37
6.8: 0.76 0.09 0.04 0.14 0.02 0.34 0.41

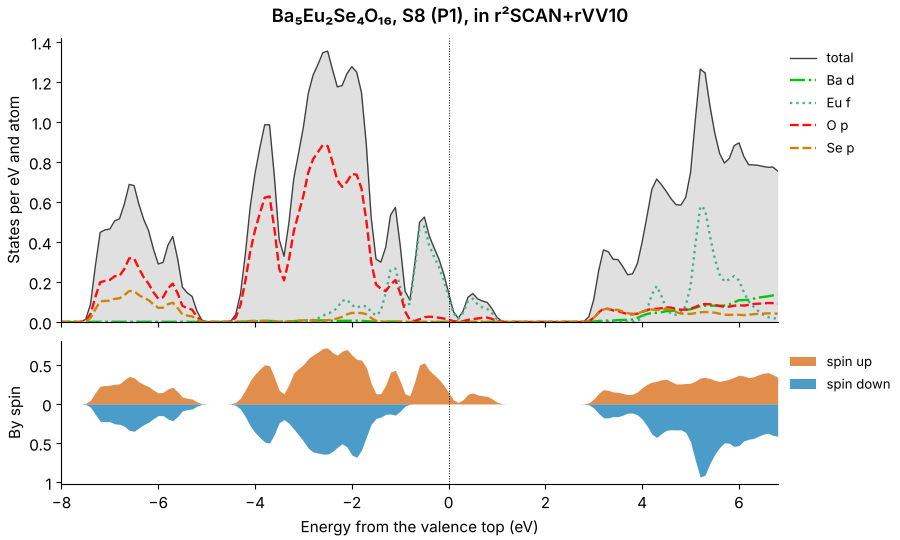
Density of states of S8, smeared by 0.1 eV. The gap on the k-mesh is 0.39 eV. The valence top has most weight on Eu f, and the conduction bottom on Eu f. No bands along a path were calculated for this cell of 54 atoms.
